# The electronic structure of VCo5F20, state by state

The nominal charges in VCo5F20 are V +5, Co +3 and F -1. A search with a learned interatomic potential found its low states, of which a few were chosen to stand for the rest. The states were relaxed in DFT (VASP 6.6.1, r²SCAN+rVV10, PAW, a cutoff of 600 eV, no spin-orbit coupling and no U), keeping their symmetry. They were picked by the potential's energies, as the lowest states of the close polymorphs and of some unlike ones, so some low states are left out. The relaxations used a coarser k-mesh than the final energies and bands. Spins started parallel, so other magnetic orders weren't tried here. A structure is given by its space group, its conventional cell in Å and degrees, and one atom of each site, with its Wyckoff position and fractional coordinates. Wave vectors and meshes refer to the primitive cell that was calculated, which isn't always the one printed. An atom's neighbours are those within 1.2 times the distance of its nearest, with each distance scaled by the two atoms' covalent radii, and any within the sum of those radii.

S1, an ordered state, has 52 atoms in the cell that was calculated.
Its relaxation, from the learned potential's structure, with the volume in Å³/atom, the pressure in GPa, the largest force in eV/Å and the energy in meV/atom above the last step's:
13.175 +1.45 0.362 +3.43
13.175 +1.44 0.362 +3.43
13.440 +0.69 0.325 +3.65
12.954 +1.15 0.240 +1.06
12.982 -0.62 0.207 +0.47
12.938 -0.15 0.138 +0.11
12.921 +0.12 0.070 +0.02
12.921 +0.10 0.070 +0.04
12.664 +0.76 0.076 +0.61
12.945 -0.12 0.057 +0.04
12.947 +0.09 0.034 -0.01
13.000 -0.19 0.065 +0.02
12.972 -0.18 0.017 0.00
Relaxed:
P1; a 5.303, b 9.557, c 13.583, α 79.9, β 84.5, γ 90.0
V 0.484 0.117 0.848
V 0.972 0.620 0.850
Co 0.974 0.366 0.363
Co 0.632 0.684 0.089
Co 0.717 0.565 0.554
Co 0.478 0.614 0.350
Co 0.133 0.936 0.086
Co 0.977 0.875 0.349
Co 0.623 0.182 0.095
Co 0.219 0.822 0.551
Co 0.475 0.117 0.362
Co 0.123 0.434 0.096
F 0.281 0.773 0.403
F 0.675 0.462 0.314
F 0.902 0.423 0.487
F 0.326 0.788 0.052
F 0.430 0.523 0.131
F 0.210 0.046 0.955
F 0.361 0.281 0.861
F 0.854 0.448 0.863
F 0.060 0.824 0.225
F 0.033 0.644 0.577
F 0.782 0.690 0.403
F 0.638 0.454 0.666
F 0.171 0.542 0.319
F 0.929 0.581 0.134
F 0.826 0.849 0.052
F 0.673 0.140 0.961
F 0.583 0.942 0.873
F 0.169 0.541 0.961
F 0.559 0.728 0.226
F 0.534 0.732 0.577
F 0.273 0.268 0.402
F 0.670 0.963 0.318
F 0.931 0.905 0.481
F 0.319 0.289 0.060
F 0.430 0.016 0.133
F 0.076 0.781 0.875
F 0.227 0.597 0.768
F 0.290 0.089 0.760
F 0.054 0.328 0.232
F 0.405 0.998 0.486
F 0.773 0.195 0.402
F 0.431 0.518 0.483
F 0.175 0.045 0.313
F 0.931 0.076 0.129
F 0.819 0.345 0.061
F 0.769 0.691 0.765
F 0.704 0.636 0.958
F 0.744 0.178 0.769
F 0.553 0.221 0.231
F 0.136 0.880 0.662
V has 6 F at 1.70–1.99 Å; Co has 5 or 6 F at 1.72–2.03 Å.
By those neighbours, no two V share an anion; the Co polyhedra share corners with one another and form sheets. All the bonds between cations and anions together form sheets.

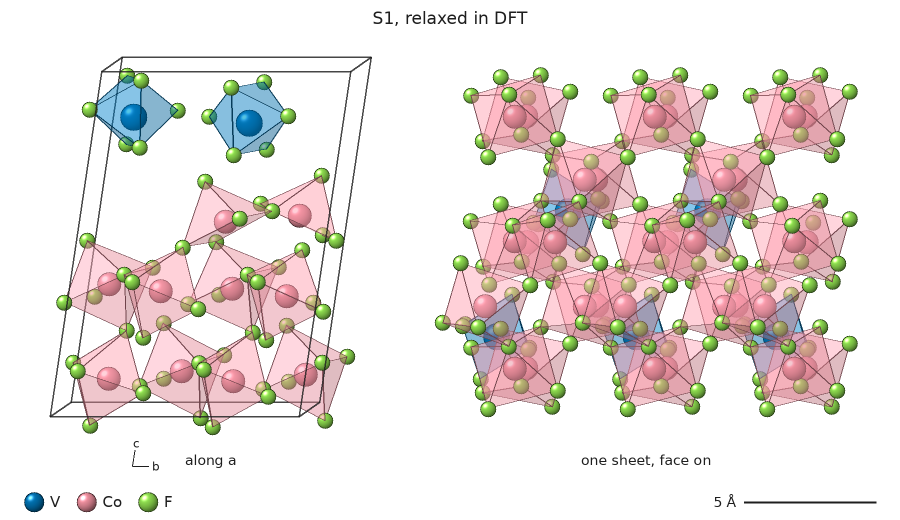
S1, relaxed in DFT, seen along a (left) and as one sheet, face on (right), with its conventional cell outlined. Polyhedra are drawn round V and Co.

S10, an ordered state, has 52 atoms in the cell that was calculated.
Its relaxation, from the learned potential's structure, with the volume in Å³/atom, the pressure in GPa, the largest force in eV/Å and the energy in meV/atom above the last step's:
13.305 +1.46 0.452 +5.75
13.573 +0.15 0.710 +5.93
13.103 +0.81 0.266 +1.29
13.103 +0.84 0.265 +1.31
13.366 -0.10 0.277 +1.40
13.103 +0.84 0.267 +1.31
13.366 -0.13 0.277 +1.40
12.986 +0.35 0.267 +0.36
13.070 -0.18 0.183 +0.29
13.087 -0.21 0.124 +0.09
13.051 +0.01 0.066 +0.04
13.042 -0.04 0.031 0.00
Relaxed:
P1; a 5.247, b 9.585, c 13.878, α 79.8, β 81.0, γ 90.0
V 0.413 0.115 0.122
V 0.926 0.606 0.123
Co 0.813 0.354 0.634
Co 0.506 0.172 0.370
Co 0.900 0.545 0.831
Co 0.313 0.106 0.634
Co 0.007 0.423 0.371
Co 0.816 0.866 0.614
Co 0.512 0.677 0.353
Co 0.400 0.815 0.833
Co 0.317 0.604 0.613
Co 0.011 0.927 0.354
F 0.026 0.530 0.580
F 0.606 0.184 0.678
F 0.238 0.972 0.752
F 0.310 0.504 0.401
F 0.808 0.572 0.401
F 0.579 0.137 0.232
F 0.677 0.176 0.038
F 0.209 0.086 0.043
F 0.915 0.314 0.506
F 0.575 0.638 0.849
F 0.106 0.254 0.678
F 0.386 0.872 0.944
F 0.525 0.451 0.585
F 0.699 0.338 0.335
F 0.198 0.276 0.334
F 0.505 0.941 0.145
F 0.117 0.042 0.233
F 0.018 0.769 0.145
F 0.415 0.210 0.506
F 0.736 0.428 0.751
F 0.024 0.033 0.586
F 0.589 0.693 0.653
F 0.208 0.510 0.748
F 0.308 0.007 0.402
F 0.808 0.075 0.402
F 0.623 0.627 0.231
F 0.737 0.679 0.038
F 0.195 0.581 0.043
F 0.921 0.822 0.483
F 0.708 0.891 0.749
F 0.088 0.756 0.654
F 0.893 0.428 0.939
F 0.525 0.957 0.581
F 0.714 0.850 0.317
F 0.215 0.773 0.317
F 0.783 0.439 0.138
F 0.086 0.529 0.234
F 0.283 0.279 0.135
F 0.422 0.716 0.482
F 0.075 0.712 0.850
V has 6 F at 1.69–2.04 Å; Co has 5 or 6 F at 1.71–1.99 Å.
By those neighbours, no two V share an anion; the Co polyhedra share corners with one another and form sheets. All the bonds between cations and anions together form sheets.

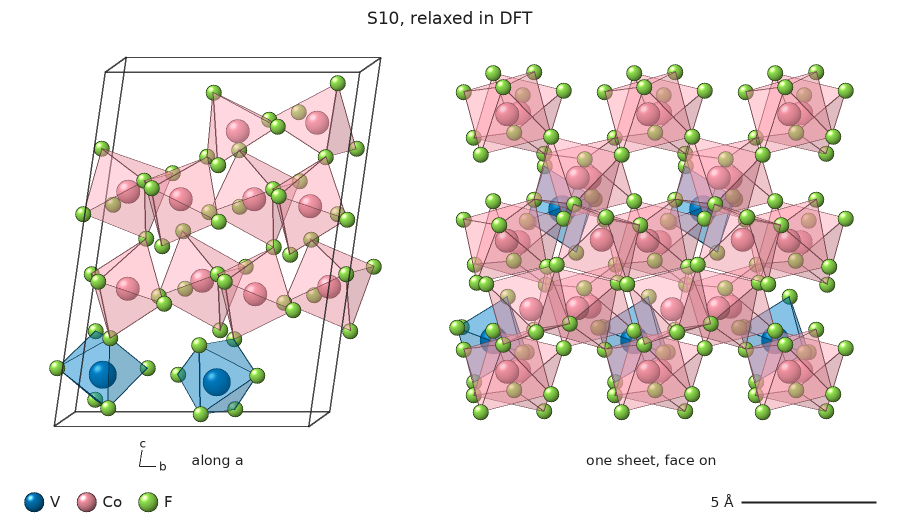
S10, relaxed in DFT, seen along a (left) and as one sheet, face on (right), with its conventional cell outlined. Polyhedra are drawn round V and Co.

Volume 13.04 Å³/atom. Energy +11.7 meV/atom above DFT's lowest, where the learned potential had +6.7 above its own lowest of these.
On the final k-mesh, 5×3×2, the largest force is 0.030 eV/Å.
The gap is 0.70 eV, and direct to within 0.005 eV.
The valence top lies at k = (0.000, 0.333, 0.500) in the calculated cell's axes in the down spin, and is 84% Co d and 16% F p. Its inverse masses along x, y and z are 0.03, 0.00 and 0.00 per electron mass.
The conduction bottom lies at k = (0.000, 0.000, 0.500) in the calculated cell's axes in the down spin, and is 90% Co d and 10% F p. Its inverse masses along x, y and z are 0.24, 0.03 and 0.00 per electron mass.
The net moment's size is 40.00 μB for the 52 atoms, with F 0.00 to 0.38 and Co 3.19 to 3.27 in the atoms' spheres.
The relaxation and the bands in r²SCAN+rVV10 took 9666 s on 60 CPU cores (Intel(R) Xeon(R) Processor), not counting earlier runs of it.
The density of states per eV and atom, smeared by 0.1 eV, against the energy in eV from the valence top. An orbital's share counts only what lies in the atoms' spheres. Energies with no states are left out. Columns: total, F p, V d, Co d, up, down.
-7.6: 0.09 0.04 0.00 0.04 0.09 0.00
-7.4: 0.25 0.10 0.00 0.12 0.25 0.00
-7.2: 0.32 0.13 0.00 0.13 0.32 0.00
-7.0: 0.16 0.07 0.00 0.06 0.16 0.00
-6.8: 0.28 0.12 0.00 0.11 0.28 0.00
-6.6: 0.29 0.13 0.00 0.11 0.29 0.00
-6.4: 0.43 0.18 0.01 0.16 0.40 0.03
-6.2: 0.71 0.33 0.02 0.21 0.53 0.18
-6.0: 0.76 0.36 0.03 0.22 0.51 0.25
-5.8: 0.90 0.42 0.03 0.28 0.58 0.32
-5.6: 0.85 0.38 0.04 0.29 0.62 0.22
-5.4: 0.87 0.43 0.04 0.24 0.56 0.31
-5.2: 0.96 0.54 0.04 0.17 0.44 0.52
-5.0: 1.12 0.67 0.06 0.14 0.45 0.67
-4.8: 1.13 0.68 0.05 0.14 0.54 0.59
-4.6: 0.95 0.58 0.02 0.16 0.39 0.56
-4.4: 0.88 0.55 0.01 0.14 0.33 0.55
-4.2: 0.83 0.52 0.01 0.13 0.30 0.54
-4.0: 0.70 0.44 0.00 0.11 0.26 0.44
-3.8: 0.84 0.53 0.00 0.13 0.45 0.39
-3.6: 0.87 0.55 0.00 0.14 0.50 0.36
-3.4: 0.95 0.63 0.00 0.14 0.52 0.43
-3.2: 1.11 0.77 0.00 0.14 0.61 0.50
-3.0: 1.30 0.93 0.00 0.15 0.73 0.57
-2.8: 1.42 1.04 0.00 0.14 0.81 0.60
-2.6: 1.57 1.19 0.00 0.14 0.87 0.69
-2.4: 1.56 1.19 0.00 0.14 0.78 0.78
-2.2: 1.69 1.28 0.00 0.18 0.83 0.86
-2.0: 1.45 1.11 0.00 0.16 0.61 0.84
-1.8: 0.79 0.53 0.00 0.16 0.48 0.31
-1.6: 0.41 0.22 0.00 0.15 0.40 0.02
-1.4: 0.37 0.20 0.00 0.14 0.37 0.00
-1.2: 0.26 0.14 0.00 0.10 0.26 0.00
-1.0: 0.21 0.11 0.00 0.09 0.21 0.00
-0.8: 0.19 0.10 0.00 0.08 0.19 0.00
-0.6: 0.26 0.10 0.00 0.15 0.17 0.09
-0.4: 0.52 0.14 0.00 0.36 0.17 0.36
-0.2: 0.42 0.10 0.00 0.30 0.08 0.34
0.0: 0.17 0.03 0.00 0.13 0.01 0.17
0.2: 0.01 0.00 0.00 0.01 0.00 0.01
0.6: 0.04 0.00 0.00 0.03 0.00 0.04
0.8: 0.37 0.04 0.00 0.30 0.00 0.37
1.0: 0.56 0.07 0.00 0.45 0.00 0.56
1.2: 0.48 0.06 0.00 0.39 0.00 0.48
1.4: 0.28 0.04 0.00 0.22 0.00 0.28
1.6: 0.26 0.04 0.05 0.14 0.04 0.21
1.8: 0.49 0.09 0.23 0.14 0.15 0.34
2.0: 0.72 0.14 0.34 0.19 0.24 0.48
2.2: 0.44 0.09 0.20 0.12 0.13 0.31
2.4: 0.20 0.04 0.01 0.14 0.00 0.20
2.6: 0.17 0.03 0.00 0.12 0.00 0.17
2.8: 0.04 0.01 0.00 0.03 0.00 0.04
3.0: 0.14 0.02 0.00 0.11 0.00 0.14
3.2: 0.18 0.03 0.00 0.14 0.00 0.18
3.4: 0.17 0.03 0.00 0.13 0.00 0.17
3.6: 0.17 0.03 0.00 0.13 0.00 0.17
3.8: 0.12 0.02 0.00 0.09 0.00 0.12
4.0: 0.13 0.03 0.01 0.09 0.01 0.12
4.2: 0.18 0.04 0.09 0.04 0.11 0.06
4.4: 0.20 0.05 0.13 0.01 0.07 0.13
4.6: 0.05 0.01 0.03 0.00 0.00 0.05
5.0: 0.11 0.03 0.07 0.00 0.08 0.04
5.2: 0.26 0.06 0.17 0.00 0.11 0.14
5.4: 0.02 0.00 0.01 0.00 0.00 0.01
6.6: 0.01 0.00 0.00 0.00 0.01 0.00
6.8: 0.02 0.00 0.00 0.00 0.02 0.00
7.0: 0.02 0.00 0.00 0.00 0.02 0.00
7.2: 0.02 0.00 0.00 0.00 0.01 0.01
7.4: 0.02 0.00 0.00 0.00 0.00 0.02
7.6: 0.04 0.00 0.00 0.00 0.02 0.02
7.8: 0.06 0.01 0.00 0.00 0.05 0.01
8.0: 0.05 0.00 0.00 0.00 0.04 0.00
8.2: 0.04 0.00 0.00 0.00 0.02 0.03
8.4: 0.06 0.01 0.00 0.00 0.01 0.04
8.6: 0.09 0.01 0.00 0.00 0.05 0.05
8.8: 0.09 0.01 0.00 0.00 0.07 0.01
9.0: 0.07 0.01 0.00 0.00 0.05 0.02
9.2: 0.09 0.01 0.00 0.00 0.04 0.06
9.4: 0.10 0.01 0.00 0.00 0.04 0.06
9.6: 0.11 0.01 0.00 0.00 0.07 0.05
9.8: 0.16 0.02 0.00 0.00 0.11 0.05
10.0: 0.11 0.02 0.00 0.00 0.06 0.05
10.2: 0.15 0.02 0.00 0.00 0.07 0.08
10.4: 0.15 0.02 0.00 0.00 0.08 0.07
10.6: 0.14 0.02 0.00 0.00 0.06 0.07
10.8: 0.16 0.02 0.00 0.00 0.10 0.06
11.0: 0.16 0.02 0.00 0.00 0.08 0.08
11.2: 0.20 0.03 0.00 0.00 0.10 0.10
11.4: 0.19 0.03 0.00 0.00 0.09 0.10
11.6: 0.21 0.03 0.00 0.00 0.10 0.11
11.8: 0.19 0.03 0.00 0.00 0.10 0.09
12.0: 0.21 0.03 0.00 0.00 0.11 0.09
12.2: 0.24 0.03 0.00 0.00 0.12 0.12
12.4: 0.26 0.04 0.00 0.00 0.14 0.11
12.6: 0.27 0.04 0.00 0.00 0.14 0.13
12.8: 0.28 0.04 0.00 0.00 0.16 0.12
13.0: 0.32 0.04 0.00 0.00 0.17 0.14
13.2: 0.31 0.04 0.00 0.00 0.15 0.16
13.4: 0.32 0.04 0.00 0.00 0.15 0.17
13.6: 0.34 0.04 0.00 0.00 0.18 0.16
13.8: 0.33 0.04 0.00 0.00 0.18 0.15
14.0: 0.32 0.04 0.00 0.00 0.15 0.17

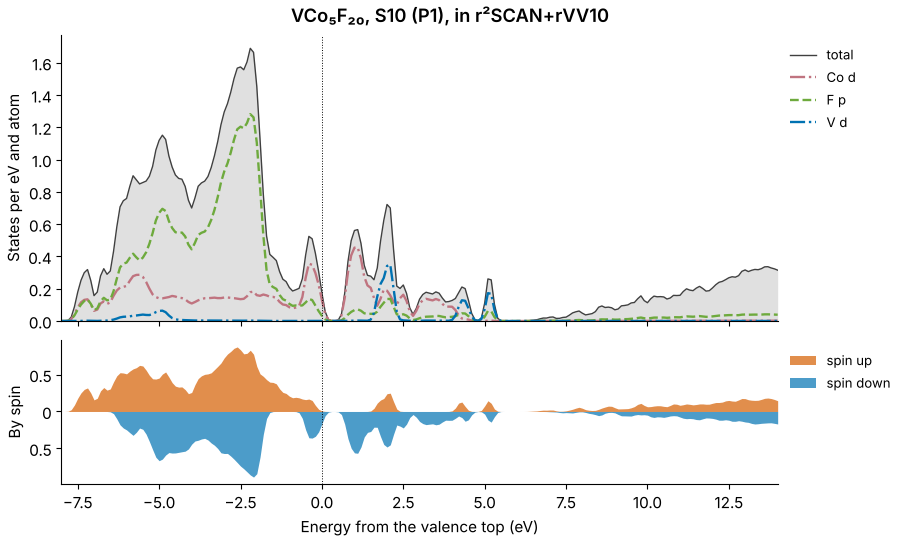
Density of states of S10, smeared by 0.1 eV. The gap on the k-mesh is 0.70 eV. The valence top has most weight on Co d, and the conduction bottom on Co d. No bands along a path were calculated for this cell of 52 atoms.

S108, an ordered state, has 52 atoms in the cell that was calculated.
Relaxed:
P1; a 5.260, b 9.619, c 13.792, α 77.1, β 83.6, γ 89.7
V 0.863 0.882 0.881
V 0.942 0.117 0.131
Co 0.395 0.657 0.144
Co 0.640 0.081 0.642
Co 0.147 0.421 0.368
Co 0.145 0.333 0.636
Co 0.641 0.169 0.374
Co 0.643 0.588 0.634
Co 0.135 0.919 0.373
Co 0.797 0.350 0.861
Co 0.137 0.834 0.638
Co 0.641 0.671 0.366
F 0.470 0.940 0.602
F 0.813 0.229 0.673
F 0.930 0.436 0.940
F 0.314 0.065 0.406
F 0.813 0.991 0.415
F 0.151 0.537 0.234
F 0.069 0.801 0.964
F 0.620 0.905 0.970
F 0.633 0.197 0.502
F 0.658 0.970 0.776
F 0.318 0.160 0.681
F 0.569 0.218 0.870
F 0.973 0.007 0.598
F 0.969 0.275 0.339
F 0.469 0.344 0.328
F 0.272 0.824 0.141
F 0.653 0.647 0.231
F 0.800 0.949 0.156
F 0.141 0.309 0.505
F 0.991 0.054 0.866
F 0.468 0.433 0.601
F 0.813 0.740 0.671
F 0.117 0.868 0.773
F 0.314 0.567 0.406
F 0.814 0.505 0.405
F 0.134 0.044 0.237
F 0.174 0.095 0.041
F 0.716 0.188 0.053
F 0.636 0.696 0.505
F 0.636 0.491 0.767
F 0.314 0.670 0.677
F 0.733 0.725 0.866
F 0.969 0.509 0.598
F 0.968 0.778 0.330
F 0.466 0.839 0.331
F 0.047 0.283 0.141
F 0.670 0.142 0.244
F 0.514 0.567 0.054
F 0.151 0.805 0.504
F 0.104 0.352 0.770
V has 6 F at 1.69–2.05 Å; Co has 4 or 6 F at 1.72–2.00 Å.
By those neighbours, no two V share an anion; the Co polyhedra share corners with one another and form sheets. All the bonds between cations and anions together form sheets.
Volume 13.00 Å³/atom. Energy +24.7 meV/atom above DFT's lowest, where the learned potential had +17.3 above its own lowest of these.
On the final k-mesh, 5×3×2, the largest force is 0.042 eV/Å.
The gap is 0.33 eV, and the smallest direct one 0.34 eV.
The valence top lies at k = (-0.400, 0.333, 0.500) in the calculated cell's axes in the down spin, and is 83% Co d and 16% F p. Its inverse masses along x, y and z are 0.02, 0.02 and 0.02 per electron mass.
The conduction bottom lies at k = (0.000, 0.000, 0.000) in the calculated cell's axes in the down spin, and is 92% Co d and 7% F p. Its inverse masses along x, y and z are 0.50, 0.20 and 0.00 per electron mass.
The net moment's size is 40.00 μB for the 52 atoms, with F 0.00 to 0.31 and Co 3.13 to 3.28 in the atoms' spheres.
The relaxation and the bands in r²SCAN+rVV10 took 11119 s on 60 CPU cores (AMD EPYC), not counting earlier runs of it.

S2, an ordered state, has 52 atoms in the cell that was calculated.
Its relaxation, from the learned potential's structure, with the volume in Å³/atom, the pressure in GPa, the largest force in eV/Å and the energy in meV/atom above the last step's:
13.198 +1.46 0.381 +4.92
12.936 +2.19 0.381 +4.43
12.728 +1.94 0.273 +2.49
12.890 -0.46 0.201 +1.32
12.616 +0.19 0.212 +1.58
12.890 -0.48 0.198 +1.32
12.634 +0.20 0.202 +1.91
12.953 -0.46 0.265 +0.81
12.954 +0.25 0.141 +0.59
12.950 +0.04 0.061 +0.38
12.942 -0.17 0.091 +0.26
12.942 -0.19 0.085 +0.14
12.951 -0.10 0.126 +0.11
12.965 -0.03 0.106 +0.10
12.958 -0.07 0.052 +0.01
12.961 -0.15 0.033 0.00
Relaxed:
P1; a 5.297, b 9.548, c 13.624, α 79.7, β 83.8, γ 90.0
V 0.435 0.692 0.848
V 0.916 0.179 0.850
Co 0.413 0.435 0.353
Co 0.072 0.750 0.091
Co 0.152 0.127 0.553
Co 0.911 0.676 0.360
Co 0.570 0.998 0.092
Co 0.411 0.931 0.360
Co 0.072 0.247 0.092
Co 0.650 0.384 0.555
Co 0.912 0.176 0.353
Co 0.573 0.500 0.092
F 0.707 0.830 0.397
F 0.110 0.524 0.318
F 0.834 0.561 0.487
F 0.769 0.849 0.054
F 0.872 0.576 0.130
F 0.532 0.852 0.876
F 0.683 0.674 0.763
F 0.655 0.110 0.964
F 0.494 0.895 0.225
F 0.467 0.204 0.578
F 0.206 0.757 0.395
F 0.062 0.010 0.662
F 0.616 0.607 0.314
F 0.375 0.642 0.133
F 0.269 0.923 0.053
F 0.225 0.768 0.770
F 0.161 0.706 0.965
F 0.022 0.006 0.876
F 0.998 0.783 0.222
F 0.967 0.293 0.579
F 0.718 0.335 0.406
F 0.111 0.024 0.314
F 0.862 0.078 0.483
F 0.761 0.351 0.058
F 0.873 0.084 0.134
F 0.166 0.242 0.764
F 0.705 0.146 0.771
F 0.301 0.524 0.861
F 0.502 0.386 0.230
F 0.335 0.981 0.485
F 0.218 0.250 0.406
F 0.363 0.468 0.483
F 0.607 0.106 0.318
F 0.373 0.149 0.132
F 0.263 0.412 0.057
F 0.795 0.345 0.862
F 0.118 0.207 0.957
F 0.624 0.609 0.957
F 0.002 0.290 0.230
F 0.565 0.440 0.667
V has 6 F at 1.69–2.05 Å; Co has 5 or 6 F at 1.72–2.02 Å.
By those neighbours, no two V share an anion; the Co polyhedra share corners with one another and form sheets. All the bonds between cations and anions together form sheets.

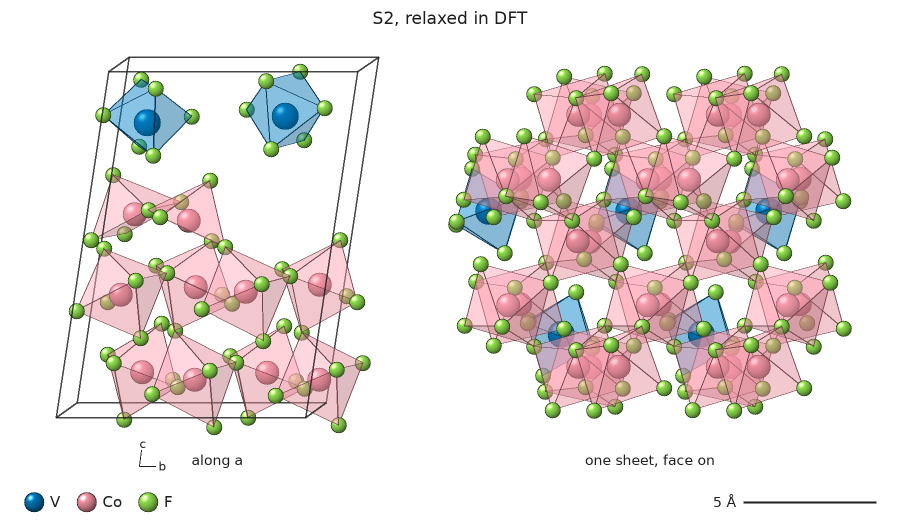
S2, relaxed in DFT, seen along a (left) and as one sheet, face on (right), with its conventional cell outlined. Polyhedra are drawn round V and Co.

Volume 12.96 Å³/atom. Energy +5.1 meV/atom above DFT's lowest, where the learned potential had +0.3 above its own lowest of these.
On the final k-mesh, 5×3×2, the largest force is 0.033 eV/Å.
The gap is 0.42 eV, and direct.
The valence top lies at k = (0.000, 0.333, 0.000) in the calculated cell's axes in the down spin, and is 83% Co d and 17% F p. Its inverse masses along x, y and z are 0.02, 0.01 and 0.00 per electron mass.
The conduction bottom lies at k = (0.000, 0.333, 0.000) in the calculated cell's axes in the down spin, and is 89% Co d and 10% F p. Its inverse masses along x, y and z are 0.35, 0.06 and 0.01 per electron mass.
The net moment's size is 40.00 μB for the 52 atoms, with F 0.00 to 0.38 and Co 3.21 to 3.28 in the atoms' spheres.
The relaxation and the bands in r²SCAN+rVV10 took 10376 s on 60 CPU cores (Intel(R) Xeon(R) Processor), not counting earlier runs of it.
The density of states per eV and atom, smeared by 0.1 eV, against the energy in eV from the valence top. An orbital's share counts only what lies in the atoms' spheres. Energies with no states are left out. Columns: total, F p, V d, Co d, up, down.
-8.0: 0.01 0.00 0.00 0.00 0.01 0.00
-7.8: 0.09 0.04 0.00 0.05 0.09 0.00
-7.6: 0.14 0.06 0.00 0.06 0.14 0.00
-7.4: 0.32 0.13 0.00 0.15 0.32 0.00
-7.2: 0.24 0.10 0.00 0.10 0.24 0.00
-7.0: 0.26 0.11 0.00 0.09 0.26 0.00
-6.8: 0.33 0.14 0.00 0.12 0.33 0.00
-6.6: 0.41 0.18 0.01 0.15 0.38 0.02
-6.4: 0.60 0.28 0.02 0.19 0.47 0.13
-6.2: 0.70 0.33 0.02 0.20 0.48 0.23
-6.0: 0.81 0.38 0.03 0.24 0.50 0.31
-5.8: 0.81 0.38 0.04 0.23 0.51 0.30
-5.6: 0.86 0.42 0.04 0.23 0.55 0.31
-5.4: 1.00 0.53 0.04 0.22 0.53 0.47
-5.2: 1.14 0.65 0.06 0.19 0.50 0.64
-5.0: 1.16 0.69 0.06 0.17 0.57 0.59
-4.8: 0.95 0.58 0.03 0.14 0.43 0.52
-4.6: 0.93 0.57 0.01 0.16 0.38 0.54
-4.4: 0.84 0.53 0.01 0.13 0.33 0.51
-4.2: 0.77 0.48 0.00 0.13 0.33 0.44
-4.0: 0.84 0.54 0.00 0.13 0.42 0.42
-3.8: 0.92 0.59 0.00 0.15 0.53 0.39
-3.6: 0.92 0.62 0.00 0.13 0.49 0.44
-3.4: 1.01 0.70 0.00 0.12 0.53 0.47
-3.2: 1.25 0.89 0.00 0.14 0.67 0.57
-3.0: 1.39 1.01 0.00 0.15 0.78 0.61
-2.8: 1.41 1.07 0.00 0.13 0.77 0.64
-2.6: 1.53 1.18 0.00 0.13 0.74 0.79
-2.4: 1.60 1.23 0.00 0.15 0.79 0.81
-2.2: 1.51 1.14 0.00 0.18 0.75 0.77
-2.0: 1.03 0.73 0.00 0.17 0.55 0.47
-1.8: 0.56 0.34 0.00 0.16 0.43 0.13
-1.6: 0.37 0.20 0.00 0.14 0.37 0.00
-1.4: 0.24 0.13 0.00 0.10 0.24 0.00
-1.2: 0.22 0.11 0.00 0.09 0.22 0.00
-1.0: 0.22 0.11 0.00 0.09 0.21 0.00
-0.8: 0.31 0.11 0.00 0.18 0.19 0.12
-0.6: 0.46 0.13 0.00 0.30 0.18 0.28
-0.4: 0.41 0.11 0.00 0.27 0.13 0.28
-0.2: 0.18 0.03 0.00 0.13 0.01 0.17
0.0: 0.10 0.02 0.00 0.07 0.00 0.10
0.2: 0.01 0.00 0.00 0.01 0.00 0.01
0.4: 0.09 0.01 0.00 0.07 0.00 0.09
0.6: 0.32 0.04 0.00 0.26 0.00 0.32
0.8: 0.57 0.07 0.00 0.46 0.00 0.57
1.0: 0.44 0.06 0.00 0.35 0.00 0.44
1.2: 0.17 0.02 0.00 0.13 0.00 0.17
1.4: 0.26 0.04 0.01 0.18 0.01 0.24
1.6: 0.47 0.08 0.19 0.16 0.14 0.33
1.8: 0.54 0.10 0.26 0.14 0.17 0.37
2.0: 0.59 0.12 0.33 0.10 0.23 0.36
2.2: 0.25 0.04 0.04 0.14 0.02 0.22
2.4: 0.22 0.04 0.00 0.16 0.00 0.22
2.6: 0.14 0.03 0.00 0.10 0.00 0.14
2.8: 0.12 0.02 0.00 0.09 0.00 0.12
3.0: 0.22 0.04 0.00 0.17 0.00 0.22
3.2: 0.19 0.03 0.00 0.15 0.00 0.19
3.4: 0.15 0.03 0.00 0.11 0.00 0.15
3.6: 0.12 0.02 0.00 0.09 0.00 0.12
3.8: 0.09 0.02 0.00 0.07 0.00 0.09
4.0: 0.13 0.03 0.04 0.05 0.06 0.07
4.2: 0.20 0.05 0.13 0.01 0.11 0.09
4.4: 0.12 0.03 0.07 0.01 0.02 0.10
4.6: 0.01 0.00 0.01 0.00 0.00 0.01
4.8: 0.06 0.01 0.04 0.00 0.04 0.02
5.0: 0.28 0.07 0.18 0.00 0.14 0.14
5.2: 0.05 0.01 0.03 0.00 0.01 0.03
6.8: 0.01 0.00 0.00 0.00 0.01 0.00
7.0: 0.02 0.00 0.00 0.00 0.02 0.00
7.2: 0.02 0.00 0.00 0.00 0.02 0.00
7.4: 0.02 0.00 0.00 0.00 0.01 0.01
7.6: 0.03 0.00 0.00 0.00 0.01 0.02
7.8: 0.05 0.00 0.00 0.00 0.03 0.02
8.0: 0.06 0.01 0.00 0.00 0.05 0.01
8.2: 0.05 0.00 0.00 0.00 0.03 0.02
8.4: 0.05 0.00 0.00 0.00 0.01 0.03
8.6: 0.08 0.01 0.00 0.00 0.03 0.05
8.8: 0.10 0.01 0.00 0.00 0.07 0.03
9.0: 0.08 0.01 0.00 0.00 0.05 0.02
9.2: 0.09 0.01 0.00 0.00 0.05 0.04
9.4: 0.10 0.01 0.00 0.00 0.05 0.05
9.6: 0.11 0.01 0.00 0.00 0.07 0.04
9.8: 0.14 0.02 0.00 0.00 0.08 0.06
10.0: 0.14 0.02 0.00 0.00 0.07 0.07
10.2: 0.14 0.02 0.00 0.00 0.07 0.07
10.4: 0.15 0.02 0.00 0.00 0.08 0.08
10.6: 0.14 0.02 0.00 0.00 0.09 0.05
10.8: 0.16 0.02 0.00 0.00 0.10 0.06
11.0: 0.17 0.03 0.00 0.00 0.08 0.09
11.2: 0.18 0.03 0.00 0.00 0.08 0.10
11.4: 0.21 0.03 0.00 0.00 0.11 0.10
11.6: 0.20 0.03 0.00 0.00 0.11 0.09
11.8: 0.19 0.03 0.00 0.00 0.10 0.10
12.0: 0.23 0.03 0.00 0.00 0.12 0.11
12.2: 0.24 0.03 0.00 0.00 0.14 0.10
12.4: 0.27 0.04 0.00 0.00 0.14 0.12
12.6: 0.28 0.04 0.00 0.00 0.14 0.14
12.8: 0.31 0.04 0.00 0.00 0.17 0.14
13.0: 0.33 0.04 0.00 0.00 0.18 0.15
13.2: 0.32 0.04 0.00 0.00 0.16 0.16
13.4: 0.34 0.04 0.00 0.00 0.18 0.16
13.6: 0.34 0.04 0.00 0.00 0.16 0.18
13.8: 0.32 0.04 0.00 0.00 0.15 0.17
14.0: 0.32 0.04 0.00 0.00 0.15 0.17

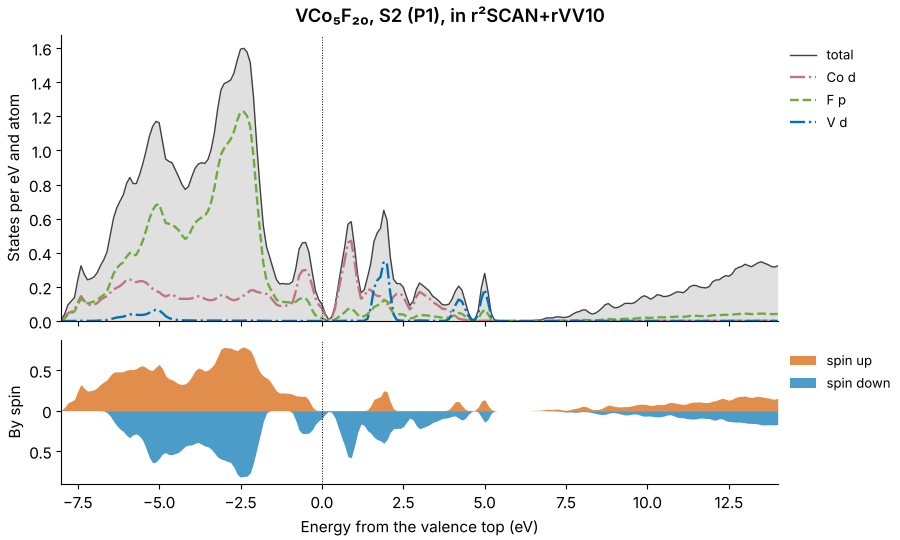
Density of states of S2, smeared by 0.1 eV. The gap on the k-mesh is 0.42 eV. The valence top has most weight on Co d, and the conduction bottom on Co d. No bands along a path were calculated for this cell of 52 atoms.

S259, an ordered state, has 26 atoms in the cell that was calculated.
Relaxed:
P1; a 5.051, b 5.166, c 12.853, α 89.8, β 88.9, γ 89.9
V 0.667 0.844 0.160
Co 0.921 0.559 0.625
Co 0.915 0.575 0.908
Co 0.169 0.357 0.397
Co 0.415 0.065 0.618
Co 0.415 0.070 0.906
F 0.243 0.742 0.585
F 0.596 0.380 0.655
F 0.429 0.173 0.474
F 0.608 0.392 0.878
F 0.739 0.887 0.869
F 0.790 0.619 0.052
F 0.808 0.648 0.251
F 0.527 0.071 0.241
F 0.325 0.026 0.769
F 0.992 0.106 0.344
F 0.727 0.880 0.628
F 0.342 0.629 0.358
F 0.086 0.222 0.614
F 0.223 0.747 0.938
F 0.098 0.258 0.940
F 0.376 0.674 0.145
F 0.519 0.065 0.043
F 0.945 0.024 0.129
F 0.029 0.555 0.761
F 0.888 0.516 0.480
V has 6 F at 1.70–2.04 Å; Co has 4 or 6 F at 1.72–1.99 Å.
By those neighbours, no two V share an anion; the Co polyhedra share corners with one another and form sheets. All the bonds between cations and anions together form sheets.
Volume 12.90 Å³/atom. Energy +33.1 meV/atom above DFT's lowest, where the learned potential had +25.1 above its own lowest of these.
On the final k-mesh, 5×5×2, the largest force is 0.032 eV/Å.
The gap is 0.67 eV, and the smallest direct one 0.83 eV.
The valence top lies at Γ in the up spin, and is 52% F p and 48% Co d. Its inverse masses along x, y and z are 1.05, 0.94 and 0.00 per electron mass.
The conduction bottom lies at Γ in the down spin, and is 91% Co d and 8% F p. Its inverse masses along x, y and z are 0.33, 0.24 and 0.02 per electron mass.
The net moment's size is 20.00 μB for the 26 atoms, with F 0.00 to 0.30 and Co 3.14 to 3.28 in the atoms' spheres.
The relaxation and the bands in r²SCAN+rVV10 took 84.83 CPU core-hours.

S3, an ordered state, has 52 atoms in the cell that was calculated.
Its relaxation, from the learned potential's structure, with the volume in Å³/atom, the pressure in GPa, the largest force in eV/Å and the energy in meV/atom above the last step's:
13.333 +1.42 0.360 +3.44
13.333 +1.42 0.360 +3.44
13.601 +0.68 0.331 +3.65
13.110 +1.11 0.228 +1.10
13.102 -0.57 0.171 +0.48
13.101 -0.09 0.097 +0.11
13.123 +0.01 0.076 +0.04
13.113 -0.03 0.035 0.00
Relaxed:
P1; a 5.293, b 9.555, c 13.708, α 79.6, β 89.7, γ 90.0
V 0.197 0.120 0.851
V 0.703 0.624 0.854
Co 0.816 0.365 0.360
Co 0.413 0.685 0.089
Co 0.604 0.565 0.547
Co 0.316 0.614 0.347
Co 0.912 0.937 0.088
Co 0.816 0.874 0.347
Co 0.405 0.183 0.096
Co 0.104 0.821 0.547
Co 0.316 0.117 0.359
Co 0.905 0.435 0.097
F 0.134 0.773 0.399
F 0.002 0.542 0.317
F 0.773 0.421 0.483
F 0.097 0.789 0.053
F 0.221 0.523 0.131
F 0.954 0.049 0.959
F 0.078 0.284 0.865
F 0.575 0.455 0.868
F 0.871 0.824 0.225
F 0.928 0.642 0.569
F 0.634 0.688 0.399
F 0.548 0.459 0.660
F 0.505 0.462 0.312
F 0.721 0.582 0.134
F 0.597 0.851 0.053
F 0.417 0.144 0.962
F 0.307 0.946 0.876
F 0.921 0.543 0.964
F 0.371 0.728 0.225
F 0.428 0.733 0.568
F 0.125 0.267 0.399
F 0.005 0.046 0.311
F 0.802 0.904 0.477
F 0.091 0.289 0.061
F 0.221 0.016 0.133
F 0.817 0.784 0.877
F 0.488 0.700 0.768
F 0.433 0.183 0.772
F 0.865 0.327 0.231
F 0.272 0.998 0.482
F 0.624 0.194 0.399
F 0.301 0.516 0.477
F 0.501 0.962 0.317
F 0.720 0.077 0.130
F 0.591 0.347 0.062
F 0.940 0.595 0.775
F 0.458 0.643 0.959
F 0.977 0.091 0.767
F 0.366 0.221 0.230
F 0.046 0.870 0.660
V has 6 F at 1.70–1.98 Å; Co has 5 or 6 F at 1.72–2.03 Å.
By those neighbours, no two V share an anion; the Co polyhedra share corners with one another and form sheets. All the bonds between cations and anions together form sheets.

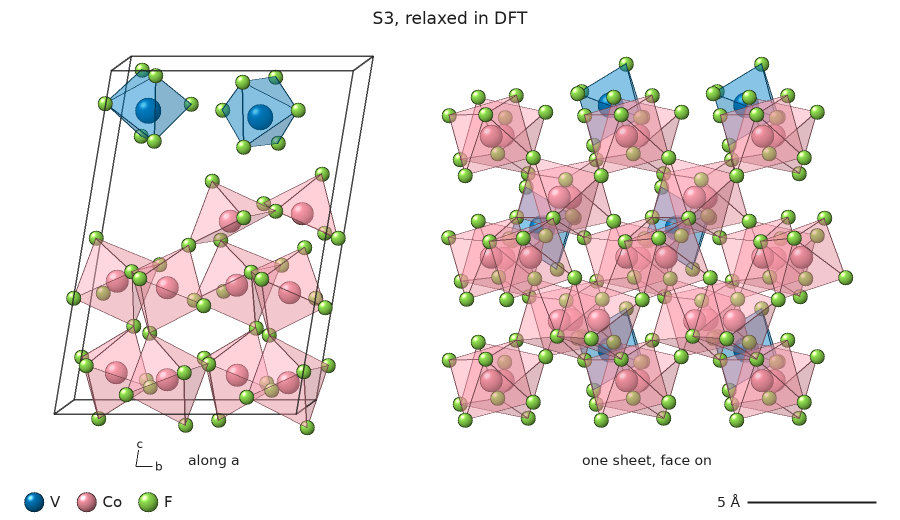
S3, relaxed in DFT, seen along a (left) and as one sheet, face on (right), with its conventional cell outlined. Polyhedra are drawn round V and Co.

S4, an ordered state, has 52 atoms in the cell that was calculated.
Its relaxation, from the learned potential's structure, with the volume in Å³/atom, the pressure in GPa, the largest force in eV/Å and the energy in meV/atom above the last step's:
13.336 +1.48 0.362 +4.47
13.604 +0.78 0.346 +4.87
13.106 +1.11 0.231 +1.91
13.140 -0.51 0.206 +1.60
13.136 -0.23 0.165 +1.09
13.136 -0.22 0.164 +1.09
12.875 +0.37 0.170 +1.43
13.098 -0.10 0.257 +0.78
13.051 +0.29 0.305 +0.67
13.100 +0.12 0.205 +0.29
13.116 +0.15 0.481 +0.76
13.127 -0.10 0.072 +0.05
13.099 -0.03 0.101 +0.07
13.106 -0.04 0.015 0.00
Relaxed:
P1; a 5.255, b 9.716, c 13.723, α 101.9, β 96.1, γ 90.2
V 0.154 0.880 0.846
V 0.190 0.372 0.850
Co 0.684 0.633 0.365
Co 0.021 0.311 0.091
Co 0.939 0.440 0.553
Co 0.179 0.386 0.353
Co 0.518 0.059 0.088
Co 0.678 0.126 0.350
Co 0.030 0.811 0.092
Co 0.440 0.185 0.552
Co 0.181 0.885 0.360
Co 0.526 0.564 0.097
F 0.373 0.230 0.403
F 0.975 0.537 0.316
F 0.757 0.582 0.490
F 0.334 0.210 0.062
F 0.217 0.476 0.133
F 0.982 0.839 0.956
F 0.899 0.802 0.768
F 0.394 0.422 0.774
F 0.594 0.172 0.228
F 0.621 0.364 0.578
F 0.872 0.313 0.404
F 0.036 0.550 0.666
F 0.482 0.460 0.319
F 0.722 0.410 0.128
F 0.828 0.146 0.054
F 0.330 0.732 0.851
F 0.428 0.964 0.953
F 0.038 0.531 0.874
F 0.086 0.274 0.229
F 0.121 0.275 0.575
F 0.389 0.733 0.396
F 0.986 0.037 0.318
F 0.728 0.102 0.481
F 0.334 0.717 0.059
F 0.215 0.981 0.131
F 0.993 0.337 0.955
F 0.965 0.284 0.761
F 0.321 0.930 0.758
F 0.601 0.665 0.226
F 0.257 0.004 0.483
F 0.888 0.804 0.402
F 0.230 0.487 0.483
F 0.484 0.954 0.311
F 0.718 0.920 0.125
F 0.830 0.648 0.057
F 0.367 0.229 0.870
F 0.443 0.467 0.967
F 0.015 0.043 0.879
F 0.094 0.780 0.229
F 0.516 0.134 0.664
V has 6 F at 1.69–2.03 Å; Co has 5 or 6 F at 1.72–2.04 Å.
By those neighbours, no two V share an anion; the Co polyhedra share corners with one another and form sheets. All the bonds between cations and anions together form sheets.

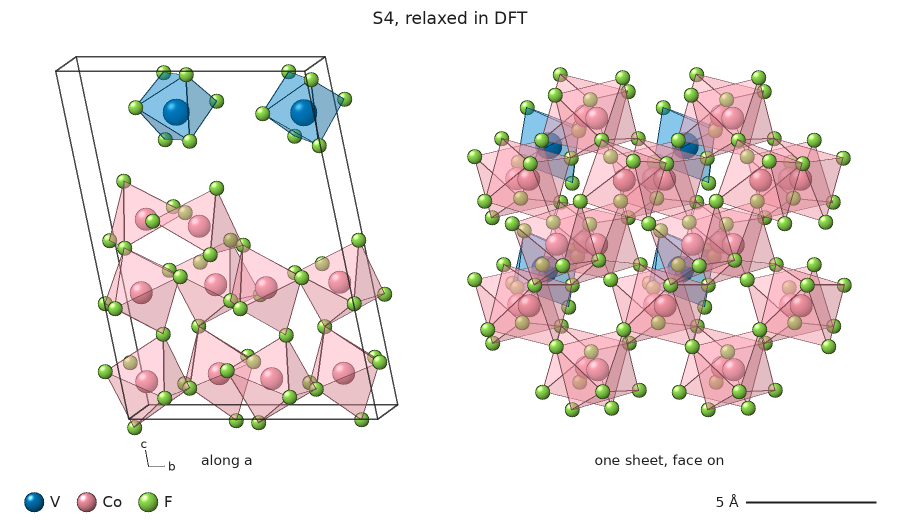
S4, relaxed in DFT, seen along a (left) and as one sheet, face on (right), with its conventional cell outlined. Polyhedra are drawn round V and Co.

Volume 13.11 Å³/atom. Energy +7.7 meV/atom above DFT's lowest, where the learned potential had +2.3 above its own lowest of these.
On the final k-mesh, 5×3×2, the largest force is 0.015 eV/Å.
The gap is 0.28 eV, and direct to within 0.005 eV.
The valence top lies at k = (0.000, 0.333, 0.500) in the calculated cell's axes in the down spin, and is 83% Co d and 17% F p. Its inverse masses along x, y and z are 0.02, 0.01 and 0.00 per electron mass.
The conduction bottom lies at k = (0.000, 0.000, 0.000) in the calculated cell's axes in the down spin, and is 91% Co d and 9% F p. Its inverse masses along x, y and z are 0.50, 0.12 and 0.00 per electron mass.
The net moment's size is 40.00 μB for the 52 atoms, with F 0.00 to 0.39 and Co 3.21 to 3.28 in the atoms' spheres.
The relaxation and the bands in r²SCAN+rVV10 took 276.23 CPU core-hours.
The density of states per eV and atom, smeared by 0.1 eV, against the energy in eV from the valence top. An orbital's share counts only what lies in the atoms' spheres. Energies with no states are left out. Columns: total, F p, V d, Co d, up, down.
-8.0: 0.07 0.03 0.00 0.03 0.07 0.00
-7.8: 0.12 0.05 0.00 0.05 0.12 0.00
-7.6: 0.18 0.08 0.00 0.08 0.18 0.00
-7.4: 0.27 0.11 0.00 0.12 0.27 0.00
-7.2: 0.20 0.09 0.00 0.08 0.20 0.00
-7.0: 0.24 0.11 0.00 0.09 0.24 0.00
-6.8: 0.37 0.16 0.00 0.14 0.36 0.01
-6.6: 0.51 0.23 0.01 0.17 0.43 0.09
-6.4: 0.62 0.28 0.01 0.20 0.48 0.14
-6.2: 0.64 0.29 0.02 0.21 0.49 0.16
-6.0: 0.81 0.38 0.03 0.25 0.50 0.31
-5.8: 0.88 0.43 0.05 0.23 0.51 0.37
-5.6: 0.85 0.44 0.04 0.21 0.51 0.35
-5.4: 0.96 0.52 0.04 0.20 0.49 0.47
-5.2: 1.07 0.61 0.05 0.18 0.50 0.57
-5.0: 1.12 0.66 0.05 0.17 0.52 0.60
-4.8: 0.98 0.59 0.03 0.15 0.44 0.54
-4.6: 0.94 0.57 0.02 0.16 0.41 0.53
-4.4: 0.84 0.52 0.01 0.13 0.34 0.49
-4.2: 0.83 0.52 0.00 0.13 0.36 0.46
-4.0: 0.87 0.55 0.00 0.14 0.46 0.41
-3.8: 0.90 0.58 0.00 0.14 0.50 0.40
-3.6: 0.96 0.65 0.00 0.13 0.51 0.45
-3.4: 1.05 0.74 0.00 0.13 0.57 0.49
-3.2: 1.27 0.91 0.00 0.14 0.68 0.58
-3.0: 1.38 1.02 0.00 0.14 0.76 0.62
-2.8: 1.43 1.08 0.00 0.13 0.75 0.68
-2.6: 1.59 1.22 0.00 0.14 0.76 0.83
-2.4: 1.47 1.12 0.00 0.15 0.72 0.75
-2.2: 1.40 1.03 0.00 0.19 0.76 0.64
-2.0: 1.06 0.75 0.00 0.18 0.58 0.48
-1.8: 0.54 0.33 0.00 0.15 0.42 0.12
-1.6: 0.34 0.18 0.00 0.13 0.34 0.00
-1.4: 0.23 0.12 0.00 0.09 0.23 0.00
-1.2: 0.22 0.11 0.00 0.09 0.22 0.00
-1.0: 0.22 0.10 0.00 0.10 0.20 0.02
-0.8: 0.38 0.12 0.00 0.23 0.18 0.19
-0.6: 0.45 0.13 0.00 0.29 0.16 0.29
-0.4: 0.32 0.09 0.00 0.21 0.11 0.21
-0.2: 0.16 0.03 0.00 0.12 0.01 0.15
0.0: 0.09 0.02 0.00 0.07 0.00 0.09
0.2: 0.03 0.00 0.00 0.02 0.00 0.03
0.4: 0.16 0.02 0.00 0.13 0.00 0.16
0.6: 0.33 0.04 0.00 0.27 0.00 0.33
0.8: 0.56 0.07 0.00 0.46 0.00 0.56
1.0: 0.36 0.05 0.00 0.29 0.00 0.36
1.2: 0.16 0.02 0.00 0.12 0.00 0.16
1.4: 0.33 0.05 0.03 0.22 0.03 0.30
1.6: 0.43 0.07 0.16 0.16 0.11 0.32
1.8: 0.53 0.10 0.26 0.14 0.18 0.36
2.0: 0.53 0.10 0.29 0.10 0.20 0.33
2.2: 0.33 0.06 0.10 0.15 0.07 0.27
2.4: 0.20 0.04 0.00 0.14 0.00 0.20
2.6: 0.11 0.02 0.00 0.08 0.00 0.11
2.8: 0.16 0.02 0.00 0.12 0.00 0.16
3.0: 0.22 0.04 0.00 0.17 0.00 0.22
3.2: 0.16 0.03 0.00 0.12 0.00 0.16
3.4: 0.16 0.03 0.00 0.12 0.00 0.16
3.6: 0.10 0.02 0.00 0.07 0.00 0.10
3.8: 0.09 0.02 0.00 0.06 0.00 0.08
4.0: 0.14 0.03 0.05 0.05 0.07 0.07
4.2: 0.15 0.03 0.09 0.01 0.06 0.09
4.4: 0.12 0.03 0.08 0.00 0.06 0.07
4.6: 0.05 0.01 0.03 0.00 0.00 0.04
4.8: 0.10 0.02 0.06 0.00 0.06 0.03
5.0: 0.20 0.05 0.13 0.00 0.10 0.10
5.2: 0.08 0.02 0.05 0.00 0.03 0.05

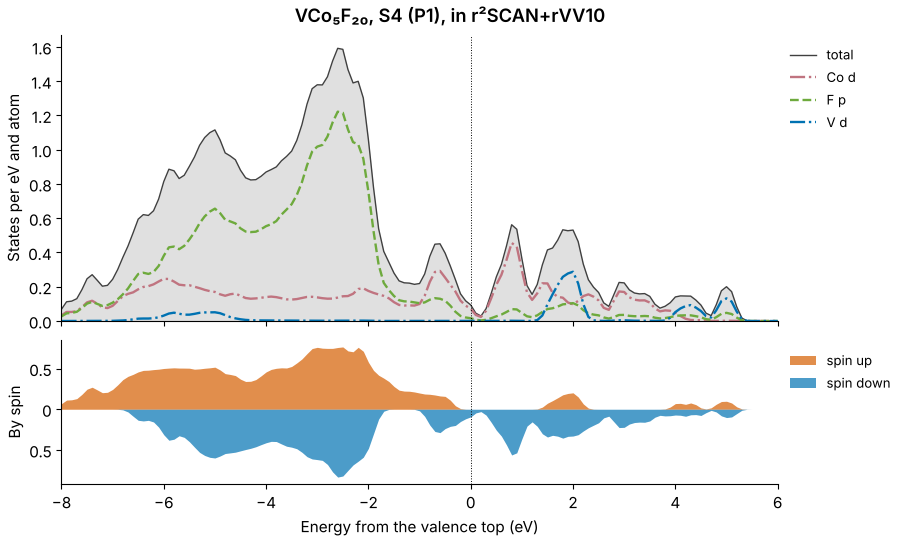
Density of states of S4, smeared by 0.1 eV. The gap on the k-mesh is 0.28 eV. The valence top has most weight on Co d, and the conduction bottom on Co d. No bands along a path were calculated for this cell of 52 atoms.

S46, an ordered state, has 52 atoms in the cell that was calculated.
Relaxed:
P1; a 7.212, b 7.221, c 13.305, α 88.9, β 74.3, γ 89.9
V 0.042 0.455 0.448
V 0.615 0.953 0.448
Co 0.289 0.190 0.980
Co 0.432 0.194 0.698
Co 0.785 0.187 0.987
Co 0.931 0.193 0.700
Co 0.690 0.424 0.223
Co 0.791 0.689 0.985
Co 0.930 0.692 0.700
Co 0.292 0.687 0.982
Co 0.430 0.693 0.700
Co 0.207 0.927 0.214
F 0.803 0.444 0.446
F 0.448 0.935 0.740
F 0.873 0.944 0.669
F 0.928 0.426 0.226
F 0.905 0.127 0.837
F 0.033 0.748 0.017
F 0.686 0.623 0.126
F 0.551 0.627 0.952
F 0.853 0.957 0.453
F 0.112 0.271 0.368
F 0.647 0.131 0.357
F 0.208 0.142 0.663
F 0.655 0.249 0.734
F 0.461 0.450 0.302
F 0.356 0.947 0.944
F 0.671 0.231 0.133
F 0.225 0.428 0.022
F 0.287 0.248 0.838
F 0.951 0.266 0.564
F 0.581 0.134 0.558
F 0.366 0.958 0.481
F 0.990 0.443 0.730
F 0.422 0.456 0.655
F 0.374 0.935 0.285
F 0.286 0.635 0.841
F 0.565 0.251 0.948
F 0.292 0.128 0.121
F 0.016 0.124 0.016
F 0.242 0.455 0.495
F 0.643 0.771 0.365
F 0.108 0.631 0.357
F 0.669 0.634 0.737
F 0.190 0.751 0.664
F 0.961 0.929 0.233
F 0.877 0.438 0.960
F 0.295 0.726 0.124
F 0.698 0.935 0.014
F 0.901 0.756 0.846
F 0.580 0.773 0.561
F 0.947 0.629 0.556
V has 6 F at 1.71–2.01 Å; Co has 4 or 6 F at 1.72–2.00 Å.
By those neighbours, no two V share an anion; the Co polyhedra share corners with one another and form sheets. All the bonds between cations and anions together form sheets.
Volume 12.83 Å³/atom. Energy +22.7 meV/atom above DFT's lowest, where the learned potential had +13.7 above its own lowest of these.
On the final k-mesh, 4×3×2, the largest force is 0.033 eV/Å.
The gap is 0.27 eV, and the smallest direct one 0.29 eV.
The valence top lies at k = (0.500, 0.333, 0.500) in the calculated cell's axes in the down spin, and is 82% Co d and 17% F p. Its inverse masses along x, y and z are 0.02, 0.04 and 0.01 per electron mass.
The conduction bottom lies at k = (0.000, 0.000, 0.000) in the calculated cell's axes in the down spin, and is 91% Co d and 8% F p. Its inverse masses along x, y and z are 0.51, 0.34 and 0.01 per electron mass.
The net moment's size is 40.00 μB for the 52 atoms, with F 0.00 to 0.30 and Co 3.15 to 3.28 in the atoms' spheres.
The relaxation and the bands in r²SCAN+rVV10 took 8285 s on 60 CPU cores (Intel(R) Xeon(R) Processor), not counting earlier runs of it.

S5, an ordered state, has 52 atoms in the cell that was calculated.
Its relaxation, from the learned potential's structure, with the volume in Å³/atom, the pressure in GPa, the largest force in eV/Å and the energy in meV/atom above the last step's:
13.338 +1.42 0.360 +3.40
13.073 +2.03 0.401 +3.66
13.138 +0.69 0.215 +0.75
13.138 +0.69 0.214 +0.76
12.877 +1.34 0.238 +1.20
13.114 -0.12 0.049 +0.06
13.109 -0.22 0.047 +0.01
13.074 -0.07 0.032 0.00
Relaxed:
P1; a 5.290, b 9.603, c 13.772, α 100.5, β 98.6, γ 90.0
V 0.621 0.313 0.849
V 0.128 0.811 0.851
Co 0.555 0.563 0.353
Co 0.929 0.251 0.096
Co 0.842 0.872 0.554
Co 0.062 0.321 0.366
Co 0.431 0.000 0.097
Co 0.562 0.071 0.366
Co 0.934 0.749 0.088
Co 0.344 0.616 0.555
Co 0.056 0.821 0.353
Co 0.433 0.498 0.087
F 0.266 0.169 0.403
F 0.863 0.478 0.327
F 0.154 0.438 0.490
F 0.103 0.088 0.063
F 0.258 0.357 0.125
F 0.504 0.150 0.863
F 0.369 0.341 0.764
F 0.390 0.894 0.962
F 0.459 0.102 0.234
F 0.529 0.795 0.578
F 0.766 0.243 0.404
F 0.945 0.982 0.665
F 0.357 0.391 0.319
F 0.758 0.417 0.132
F 0.602 0.146 0.062
F 0.825 0.248 0.768
F 0.885 0.288 0.961
F 0.002 0.979 0.867
F 0.958 0.222 0.233
F 0.029 0.706 0.577
F 0.257 0.664 0.405
F 0.857 0.976 0.319
F 0.121 0.918 0.485
F 0.103 0.583 0.054
F 0.259 0.853 0.132
F 0.879 0.734 0.765
F 0.330 0.840 0.771
F 0.747 0.485 0.874
F 0.452 0.606 0.228
F 0.652 0.018 0.490
F 0.757 0.748 0.405
F 0.621 0.535 0.485
F 0.364 0.894 0.326
F 0.759 0.910 0.126
F 0.603 0.645 0.054
F 0.257 0.653 0.875
F 0.925 0.788 0.956
F 0.421 0.387 0.956
F 0.952 0.713 0.228
F 0.438 0.565 0.668
V has 6 F at 1.70–1.98 Å; Co has 5 or 6 F at 1.72–2.03 Å.
By those neighbours, no two V share an anion; the Co polyhedra share corners with one another and form sheets. All the bonds between cations and anions together form sheets.

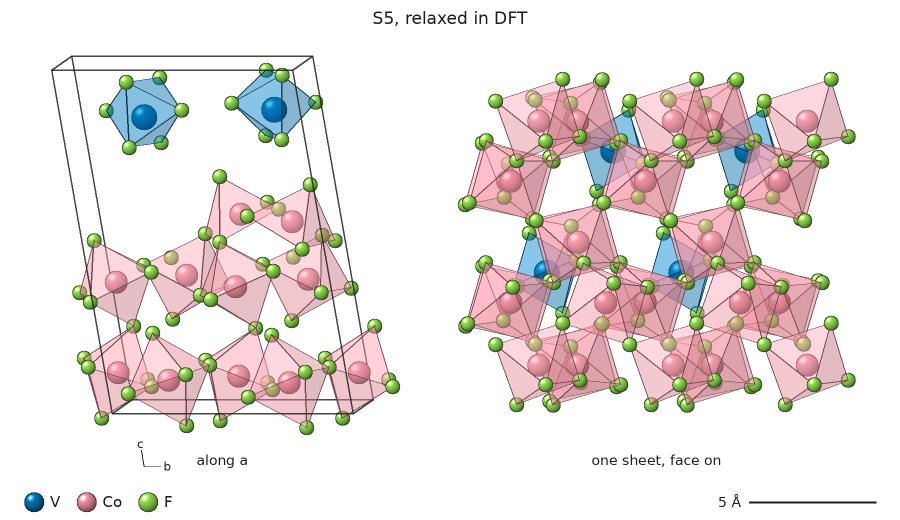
S5, relaxed in DFT, seen along a (left) and as one sheet, face on (right), with its conventional cell outlined. Polyhedra are drawn round V and Co.

S50, an ordered state, has 26 atoms in the cell that was calculated.
Relaxed:
P1; a 4.940, b 5.164, c 13.424, α 96.6, β 100.3, γ 90.7
V 0.628 0.120 0.849
Co 0.629 0.145 0.373
Co 0.000 0.471 0.098
Co 0.976 0.527 0.605
Co 0.131 0.645 0.370
Co 0.497 0.976 0.100
F 0.940 0.947 0.339
F 0.319 0.344 0.407
F 0.088 0.730 0.509
F 0.705 0.667 0.130
F 0.835 0.169 0.141
F 0.832 0.365 0.959
F 0.747 0.289 0.762
F 0.413 0.897 0.769
F 0.435 0.053 0.236
F 0.734 0.731 0.644
F 0.478 0.844 0.409
F 0.260 0.374 0.662
F 0.785 0.445 0.334
F 0.302 0.286 0.068
F 0.169 0.777 0.057
F 0.364 0.324 0.872
F 0.549 0.935 0.961
F 0.919 0.934 0.865
F 0.199 0.568 0.235
F 0.811 0.246 0.510
V has 6 F at 1.70–1.96 Å; Co has 4 or 6 F at 1.72–1.95 Å.
By those neighbours, no two V share an anion; the Co polyhedra share corners with one another and form sheets. All the bonds between cations and anions together form sheets.
Volume 12.87 Å³/atom. Energy +23.4 meV/atom above DFT's lowest, where the learned potential had +13.9 above its own lowest of these.
On the final k-mesh, 5×5×2, the largest force is 0.036 eV/Å.
The gap is 0.33 eV, and the smallest direct one 0.38 eV.
The valence top lies at X in the down spin, and is 82% Co d and 17% F p. Its inverse masses along x, y and z are 0.03, 0.14 and 0.02 per electron mass.
The conduction bottom lies at Γ in the down spin, and is 92% Co d and 7% F p. Its inverse masses along x, y and z are 0.50, 0.57 and 0.01 per electron mass.
The net moment's size is 20.00 μB for the 26 atoms, with F 0.01 to 0.30 and Co 3.15 to 3.28 in the atoms' spheres.
The relaxation and the bands in r²SCAN+rVV10 took 95.88 CPU core-hours.

S502, an ordered state, has 26 atoms in the cell that was calculated.
Relaxed:
P1; a 4.564, b 4.820, c 14.804, α 99.4, β 98.8, γ 90.0
V 0.001 0.999 0.927
Co 0.621 0.619 0.162
Co 0.406 0.903 0.736
Co 0.754 0.249 0.427
Co 0.346 0.341 0.613
Co 0.211 0.706 0.342
F 0.181 0.098 0.825
F 0.173 0.584 0.716
F 0.129 0.042 0.633
F 0.010 0.926 0.429
F 0.954 0.383 0.340
F 0.367 0.849 0.119
F 0.399 0.492 0.247
F 0.263 0.209 0.003
F 0.564 0.142 0.523
F 0.720 0.797 0.826
F 0.218 0.704 0.911
F 0.621 0.203 0.716
F 0.581 0.661 0.633
F 0.500 0.573 0.429
F 0.467 0.027 0.340
F 0.929 0.826 0.247
F 0.816 0.866 0.004
F 0.829 0.346 0.118
F 0.039 0.452 0.523
F 0.768 0.277 0.911
V has 6 F at 1.71–1.95 Å; Co has 4 or 6 F at 1.72–2.04 Å.
By those neighbours, no two V share an anion; the Co polyhedra share corners and edges with one another and form sheets. All the bonds between cations and anions together form sheets.
Volume 12.21 Å³/atom. Energy +25.9 meV/atom above DFT's lowest, where the learned potential had +33.8 above its own lowest of these.
On the final k-mesh, 5×5×2, the largest force is 0.037 eV/Å.
The gap is 0.52 eV, and the smallest direct one 0.64 eV.
The valence top lies at R_2 in the down spin, and is 80% Co d and 19% F p. Its inverse masses along x, y and z are 0.12, 0.02 and 0.00 per electron mass.
The conduction bottom lies at Γ in the down spin, and is 95% Co d and 5% F p. Its inverse masses along x, y and z are 0.47, 0.45 and 0.00 per electron mass.
The net moment's size is 20.00 μB for the 26 atoms, with F 0.00 to 0.29 and Co 3.14 to 3.27 in the atoms' spheres.
The relaxation and the bands in r²SCAN+rVV10 took 51.87 CPU core-hours.

S58, an ordered state, has 52 atoms in the cell that was calculated.
Relaxed:
P1; a 5.202, b 9.831, c 13.594, α 100.3, β 93.9, γ 90.3
V 0.362 0.381 0.849
V 0.341 0.883 0.850
Co 0.799 0.627 0.362
Co 0.174 0.808 0.094
Co 0.672 0.016 0.585
Co 0.299 0.876 0.361
Co 0.673 0.059 0.093
Co 0.798 0.124 0.360
Co 0.172 0.308 0.095
Co 0.167 0.602 0.584
Co 0.299 0.377 0.363
Co 0.666 0.560 0.096
F 0.501 0.224 0.398
F 0.105 0.029 0.325
F 0.379 0.976 0.493
F 0.487 0.709 0.060
F 0.361 0.973 0.133
F 0.152 0.336 0.964
F 0.127 0.289 0.772
F 0.523 0.935 0.762
F 0.738 0.162 0.229
F 0.350 0.751 0.593
F 0.998 0.797 0.401
F 0.851 0.873 0.601
F 0.596 0.454 0.326
F 0.860 0.413 0.126
F 0.978 0.138 0.055
F 0.534 0.237 0.869
F 0.588 0.965 0.955
F 0.179 0.038 0.871
F 0.231 0.774 0.230
F 0.063 0.510 0.671
F 0.497 0.722 0.398
F 0.099 0.528 0.326
F 0.362 0.473 0.500
F 0.486 0.206 0.063
F 0.363 0.482 0.135
F 0.148 0.840 0.957
F 0.102 0.797 0.768
F 0.543 0.433 0.764
F 0.741 0.662 0.230
F 0.869 0.092 0.494
F 0.003 0.296 0.398
F 0.871 0.591 0.494
F 0.607 0.952 0.323
F 0.858 0.911 0.126
F 0.980 0.649 0.057
F 0.518 0.735 0.855
F 0.598 0.469 0.958
F 0.188 0.530 0.878
F 0.227 0.276 0.225
F 0.574 0.161 0.662
V has 6 F at 1.69–2.07 Å; Co has 4 or 6 F at 1.72–1.99 Å.
By those neighbours, no two V share an anion; the Co polyhedra share corners with one another and form sheets. All the bonds between cations and anions together form sheets.
Volume 13.12 Å³/atom. Energy +21.9 meV/atom above DFT's lowest, where the learned potential had +14.7 above its own lowest of these.
On the final k-mesh, 5×3×2, the largest force is 0.025 eV/Å.
The gap is 0.47 eV, and direct to within 0.005 eV.
The valence top lies at k = (-0.200, 0.333, 0.000) in the calculated cell's axes in the down spin, and is 82% Co d and 17% F p. Its inverse masses along x, y and z are 0.01, 0.01 and 0.01 per electron mass.
The conduction bottom lies at k = (0.000, 0.333, 0.500) in the calculated cell's axes in the down spin, and is 90% Co d and 9% F p. Its inverse masses along x, y and z are 0.49, 0.05 and 0.00 per electron mass.
The net moment's size is 40.00 μB for the 52 atoms, with F 0.00 to 0.30 and Co 3.15 to 3.28 in the atoms' spheres.
The relaxation and the bands in r²SCAN+rVV10 took 9952 s on 60 CPU cores (Intel(R) Xeon(R) Processor), not counting earlier runs of it.

S591, an ordered state, has 52 atoms in the cell that was calculated.
Relaxed:
P21; a 7.191, b 9.410, c 9.941, α 90.0, β 108.2, γ 90.0
V 2a 0.633 0.984 0.225
Co 2a 0.748 0.252 0.507
Co 2a 0.878 0.514 0.278
Co 2a 0.623 0.983 0.726
Co 2a 0.775 0.253 0.005
Co 2a 0.869 0.518 0.772
F 2a 0.014 0.669 0.407
F 2a 0.614 0.094 0.561
F 2a 0.113 0.898 0.561
F 2a 0.511 0.323 0.397
F 2a 0.753 0.132 0.331
F 2a 0.840 0.618 0.622
F 2a 0.342 0.384 0.629
F 2a 0.263 0.855 0.333
F 2a 0.622 0.574 0.288
F 2a 0.879 0.926 0.716
F 2a 0.980 0.675 0.896
F 2a 0.628 0.093 0.069
F 2a 0.108 0.910 0.062
F 2a 0.495 0.348 0.890
F 2a 0.748 0.150 0.847
F 2a 0.847 0.621 0.129
F 2a 0.348 0.383 0.121
F 2a 0.259 0.850 0.849
F 2a 0.593 0.567 0.781
F 2a 0.871 0.926 0.219
V has 6 F at 1.70–1.85 Å; Co has 5 or 6 F at 1.72–2.09 Å (uncounted ones from 2.07).
By those neighbours, no two V share an anion; the Co polyhedra share corners with one another and form a three-dimensional network. All the bonds between cations and anions together form a three-dimensional network.
Volume 12.29 Å³/atom. Energy +30.1 meV/atom above DFT's lowest, where the learned potential had +36.7 above its own lowest of these.
On the final k-mesh, 4×3×3, the largest force is 0.021 eV/Å.
The gap is 0.13 eV, and the smallest direct one 0.21 eV.
The valence top lies at k = (0.000, 0.000, 0.333) in the calculated cell's axes in the up spin, and is 54% F p and 45% Co d. Its inverse masses along x, y and z are 1.02, 0.12 and 0.06 per electron mass.
The conduction bottom lies at k = (0.000, 0.000, 0.333) in the calculated cell's axes in the down spin, and is 71% V d, 17% F p and 10% Co d. Its inverse masses along x, y and z are 0.26, 0.01 and 0.02 per electron mass.
The net moment's size is 40.00 μB for the 52 atoms, with F 0.00 to 0.38 and Co 3.19 to 3.25 in the atoms' spheres.
The relaxation and the bands in r²SCAN+rVV10 took 234.98 CPU core-hours.

S6, an ordered state, has 52 atoms in the cell that was calculated.
Its relaxation, from the learned potential's structure, with the volume in Å³/atom, the pressure in GPa, the largest force in eV/Å and the energy in meV/atom above the last step's:
13.338 +1.44 0.347 +3.43
13.073 +2.02 0.380 +3.56
13.114 +0.62 0.201 +0.85
13.097 -0.29 0.183 +0.50
13.097 -0.29 0.185 +0.50
12.837 +0.34 0.199 +1.01
13.089 -0.17 0.225 +0.31
13.092 +0.03 0.105 +0.18
13.090 -0.04 0.080 +0.04
13.083 -0.11 0.019 0.00
Relaxed:
P1; a 5.290, b 9.596, c 13.751, α 99.7, β 98.5, γ 90.0
V 0.499 0.230 0.156
V 0.988 0.714 0.154
Co 0.048 0.979 0.650
Co 0.667 0.288 0.910
Co 0.765 0.673 0.449
Co 0.546 0.222 0.640
Co 0.166 0.537 0.910
Co 0.046 0.473 0.640
Co 0.673 0.787 0.914
Co 0.267 0.930 0.451
Co 0.548 0.720 0.650
Co 0.175 0.041 0.916
F 0.840 0.302 0.603
F 0.248 0.151 0.684
F 0.484 0.626 0.519
F 0.994 0.390 0.948
F 0.846 0.124 0.878
F 0.713 0.745 0.046
F 0.308 0.206 0.241
F 0.790 0.783 0.236
F 0.148 0.439 0.774
F 0.579 0.840 0.426
F 0.340 0.376 0.603
F 0.670 0.562 0.338
F 0.743 0.066 0.681
F 0.341 0.183 0.874
F 0.494 0.452 0.948
F 0.365 0.387 0.132
F 0.174 0.640 0.044
F 0.854 0.544 0.130
F 0.648 0.321 0.774
F 0.079 0.752 0.426
F 0.848 0.795 0.598
F 0.244 0.649 0.680
F 0.457 0.107 0.516
F 0.002 0.892 0.946
F 0.840 0.624 0.874
F 0.678 0.246 0.044
F 0.111 0.874 0.138
F 0.760 0.302 0.235
F 0.149 0.935 0.775
F 0.984 0.010 0.520
F 0.348 0.879 0.598
F 0.956 0.528 0.516
F 0.748 0.565 0.684
F 0.345 0.685 0.878
F 0.503 0.951 0.946
F 0.239 0.679 0.238
F 0.219 0.146 0.048
F 0.612 0.059 0.141
F 0.649 0.826 0.775
F 0.168 0.986 0.339
V has 6 F at 1.70–1.99 Å; Co has 5 or 6 F at 1.72–2.03 Å.
By those neighbours, no two V share an anion; the Co polyhedra share corners with one another and form sheets. All the bonds between cations and anions together form sheets.

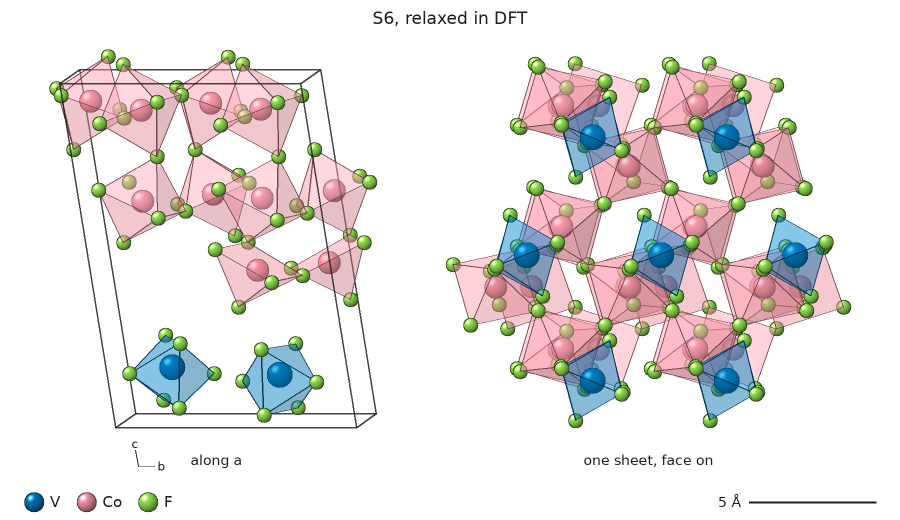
S6, relaxed in DFT, seen along a (left) and as one sheet, face on (right), with its conventional cell outlined. Polyhedra are drawn round V and Co.

S63, an ordered state, has 52 atoms in the cell that was calculated.
Relaxed:
P1; a 5.231, b 9.706, c 13.889, α 80.5, β 79.4, γ 89.9
V 0.479 0.119 0.142
V 0.982 0.619 0.144
Co 0.591 0.615 0.639
Co 0.891 0.802 0.900
Co 0.441 0.266 0.412
Co 0.088 0.868 0.634
Co 0.391 0.055 0.897
Co 0.589 0.114 0.633
Co 0.889 0.303 0.904
Co 0.453 0.762 0.410
Co 0.091 0.363 0.638
Co 0.389 0.551 0.905
F 0.285 0.530 0.604
F 0.887 0.696 0.673
F 0.183 0.342 0.500
F 0.196 0.891 0.934
F 0.092 0.657 0.863
F 0.269 0.593 0.032
F 0.219 0.042 0.224
F 0.164 0.531 0.223
F 0.491 0.016 0.763
F 0.674 0.213 0.501
F 0.675 0.704 0.501
F 0.622 0.401 0.333
F 0.390 0.764 0.671
F 0.593 0.723 0.866
F 0.698 0.952 0.932
F 0.357 0.286 0.123
F 0.819 0.707 0.038
F 0.852 0.468 0.121
F 0.992 0.904 0.762
F 0.278 0.626 0.386
F 0.293 0.040 0.594
F 0.890 0.200 0.670
F 0.194 0.832 0.504
F 0.185 0.379 0.941
F 0.092 0.150 0.864
F 0.316 0.091 0.034
F 0.727 0.660 0.229
F 0.664 0.164 0.223
F 0.483 0.516 0.776
F 0.794 0.966 0.592
F 0.783 0.464 0.604
F 0.270 0.125 0.392
F 0.388 0.265 0.675
F 0.593 0.218 0.862
F 0.685 0.458 0.942
F 0.150 0.777 0.132
F 0.770 0.202 0.030
F 0.644 0.968 0.126
F 0.981 0.400 0.774
F 0.627 0.903 0.335
V has 6 F at 1.69–2.02 Å; Co has 4 or 6 F at 1.72–1.99 Å.
By those neighbours, no two V share an anion; the Co polyhedra share corners with one another and form sheets. All the bonds between cations and anions together form sheets.
Volume 13.14 Å³/atom. Energy +23.4 meV/atom above DFT's lowest, where the learned potential had +15.1 above its own lowest of these.
On the final k-mesh, 5×3×2, the largest force is 0.024 eV/Å.
The gap is 0.50 eV, and the smallest direct one 0.50 eV.
The valence top lies at k = (-0.400, 0.333, 0.500) in the calculated cell's axes in the down spin, and is 82% Co d and 17% F p. Its inverse masses along x, y and z are 0.01, 0.01 and 0.01 per electron mass.
The conduction bottom lies at k = (0.000, 0.000, 0.000) in the calculated cell's axes in the down spin, and is 92% Co d and 7% F p. Its inverse masses along x, y and z are 0.43, 0.25 and 0.01 per electron mass.
The net moment's size is 40.00 μB for the 52 atoms, with F 0.00 to 0.30 and Co 3.14 to 3.28 in the atoms' spheres.
The relaxation and the bands in r²SCAN+rVV10 took 19279 s on 60 CPU cores (Intel(R) Xeon(R) Processor), not counting earlier runs of it.

S65, an ordered state, has 52 atoms in the cell that was calculated.
Relaxed:
P1; a 7.206, b 7.233, c 13.616, α 89.7, β 74.8, γ 89.1
V 0.211 0.678 0.454
V 0.728 0.221 0.452
Co 0.703 0.214 0.980
Co 0.842 0.219 0.702
Co 0.697 0.716 0.978
Co 0.840 0.722 0.703
Co 0.337 0.221 0.213
Co 0.199 0.715 0.977
Co 0.342 0.720 0.700
Co 0.201 0.214 0.976
Co 0.346 0.221 0.697
Co 0.839 0.652 0.209
F 0.203 0.909 0.488
F 0.574 0.146 0.730
F 0.621 0.756 0.659
F 0.320 0.997 0.256
F 0.716 0.795 0.839
F 0.746 0.967 0.013
F 0.583 0.245 0.122
F 0.123 0.957 0.004
F 0.950 0.188 0.369
F 0.075 0.699 0.370
F 0.727 0.461 0.447
F 0.769 0.463 0.733
F 0.915 0.977 0.668
F 0.300 0.443 0.260
F 0.466 0.138 0.953
F 0.191 0.238 0.114
F 0.436 0.765 0.016
F 0.842 0.177 0.841
F 0.984 0.656 0.563
F 0.851 0.263 0.560
F 0.492 0.262 0.560
F 0.065 0.677 0.740
F 0.113 0.292 0.672
F 0.833 0.422 0.245
F 0.210 0.179 0.841
F 0.277 0.473 0.949
F 0.089 0.655 0.118
F 0.652 0.460 0.947
F 0.218 0.439 0.463
F 0.587 0.191 0.371
F 0.436 0.692 0.373
F 0.300 0.971 0.669
F 0.388 0.469 0.732
F 0.808 0.867 0.265
F 0.961 0.666 0.941
F 0.685 0.647 0.117
F 0.939 0.294 0.007
F 0.325 0.785 0.835
F 0.710 0.995 0.497
F 0.346 0.652 0.568
V has 6 F at 1.70–2.04 Å; Co has 4 or 6 F at 1.72–1.98 Å.
By those neighbours, no two V share an anion; the Co polyhedra share corners with one another and form sheets. All the bonds between cations and anions together form sheets.
Volume 13.17 Å³/atom. Energy +27.1 meV/atom above DFT's lowest, where the learned potential had +15.1 above its own lowest of these.
On the final k-mesh, 4×3×2, the largest force is 0.021 eV/Å.
The gap is 0.33 eV, and the smallest direct one 0.34 eV.
The valence top lies at k = (0.500, 0.333, 0.500) in the calculated cell's axes in the down spin, and is 83% Co d and 16% F p. Its inverse masses along x, y and z are 0.03, 0.01 and 0.01 per electron mass.
The conduction bottom lies at k = (0.000, 0.000, 0.500) in the calculated cell's axes in the down spin, and is 91% Co d and 9% F p. Its inverse masses along x, y and z are 0.34, 0.48 and 0.01 per electron mass.
The net moment's size is 40.00 μB for the 52 atoms, with F 0.00 to 0.29 and Co 3.14 to 3.28 in the atoms' spheres.
The relaxation and the bands in r²SCAN+rVV10 took 18504 s on 60 CPU cores (Intel(R) Xeon(R) Processor), not counting earlier runs of it.

S7, an ordered state of polymorph S6, has 52 atoms in the cell that was calculated.
Its relaxation, from the learned potential's structure, with the volume in Å³/atom, the pressure in GPa, the largest force in eV/Å and the energy in meV/atom above the last step's:
13.467 +1.42 0.353 +3.46
13.199 +2.02 0.382 +3.72
13.204 +0.69 0.198 +0.74
13.276 -0.32 0.132 +0.41
13.229 -0.16 0.116 +0.16
13.229 -0.17 0.117 +0.16
12.966 +0.42 0.090 +0.66
13.233 -0.17 0.271 +0.20
13.232 -0.07 0.058 +0.02
13.219 -0.05 0.033 0.00
Relaxed:
P1; a 5.283, b 9.610, c 13.790, α 80.1, β 85.4, γ 90.0
V 0.570 0.770 0.149
V 0.059 0.285 0.148
Co 0.921 0.023 0.648
Co 0.352 0.713 0.906
Co 0.168 0.329 0.451
Co 0.423 0.780 0.639
Co 0.852 0.465 0.906
Co 0.923 0.529 0.639
Co 0.345 0.213 0.912
Co 0.668 0.073 0.450
Co 0.422 0.281 0.649
Co 0.846 0.960 0.911
F 0.123 0.700 0.602
F 0.728 0.851 0.682
F 0.461 0.376 0.519
F 0.030 0.610 0.943
F 0.168 0.877 0.874
F 0.321 0.251 0.043
F 0.782 0.793 0.231
F 0.263 0.211 0.232
F 0.845 0.563 0.772
F 0.348 0.161 0.430
F 0.623 0.627 0.602
F 0.244 0.435 0.339
F 0.232 0.936 0.678
F 0.672 0.817 0.870
F 0.530 0.549 0.943
F 0.698 0.612 0.123
F 0.863 0.360 0.038
F 0.200 0.451 0.125
F 0.345 0.681 0.772
F 0.849 0.251 0.429
F 0.111 0.207 0.599
F 0.732 0.354 0.679
F 0.491 0.895 0.515
F 0.022 0.109 0.942
F 0.171 0.377 0.871
F 0.366 0.754 0.039
F 0.932 0.125 0.132
F 0.328 0.696 0.230
F 0.844 0.066 0.772
F 0.960 0.992 0.519
F 0.612 0.122 0.599
F 0.991 0.475 0.515
F 0.228 0.436 0.682
F 0.666 0.316 0.875
F 0.522 0.050 0.942
F 0.819 0.324 0.228
F 0.828 0.854 0.042
F 0.452 0.939 0.136
F 0.345 0.176 0.773
F 0.744 0.025 0.337
V has 6 F at 1.70–1.99 Å; Co has 5 or 6 F at 1.72–2.02 Å.
By those neighbours, no two V share an anion; the Co polyhedra share corners with one another and form sheets. All the bonds between cations and anions together form sheets.

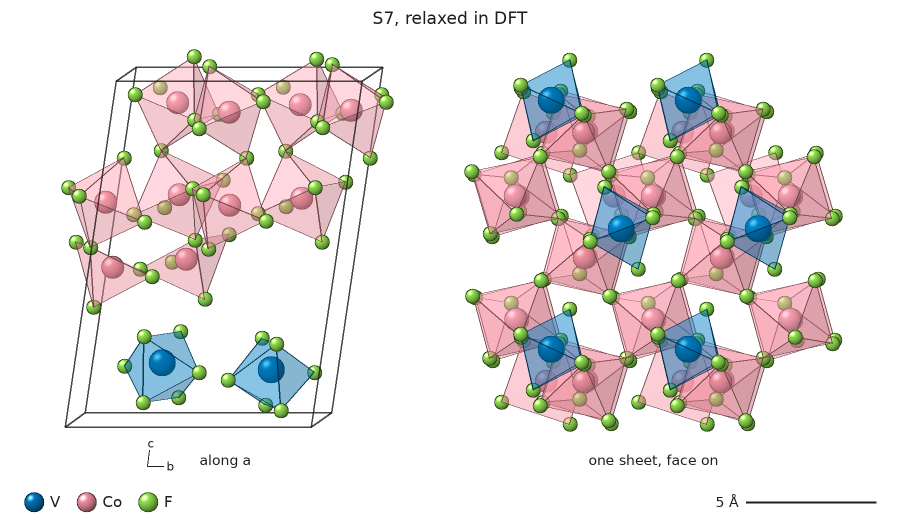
S7, relaxed in DFT, seen along a (left) and as one sheet, face on (right), with its conventional cell outlined. Polyhedra are drawn round V and Co.

S8, an ordered state, has 52 atoms in the cell that was calculated.
Its relaxation, from the learned potential's structure, with the volume in Å³/atom, the pressure in GPa, the largest force in eV/Å and the energy in meV/atom above the last step's:
13.538 +1.42 0.362 +3.42
13.269 +2.05 0.380 +3.66
13.296 +0.71 0.195 +0.65
13.318 -0.30 0.129 +0.38
13.317 -0.16 0.132 +0.21
13.320 +0.17 0.093 +0.18
13.320 +0.16 0.091 +0.18
13.055 +0.74 0.084 +0.68
13.335 -0.14 0.152 +0.18
13.331 -0.12 0.058 +0.03
13.325 -0.10 0.034 0.00
Relaxed:
P1; a 5.257, b 9.753, c 13.831, α 79.2, β 84.2, γ 89.8
V 0.692 0.885 0.141
V 0.671 0.388 0.141
Co 0.563 0.635 0.628
Co 0.963 0.315 0.903
Co 0.814 0.436 0.442
Co 0.059 0.388 0.640
Co 0.468 0.064 0.903
Co 0.558 0.128 0.640
Co 0.964 0.816 0.896
Co 0.315 0.183 0.442
Co 0.063 0.887 0.628
Co 0.469 0.567 0.896
F 0.750 0.313 0.590
F 0.368 0.461 0.668
F 0.105 0.482 0.509
F 0.637 0.216 0.930
F 0.794 0.479 0.863
F 0.928 0.845 0.031
F 0.896 0.803 0.220
F 0.440 0.442 0.220
F 0.467 0.170 0.764
F 0.994 0.270 0.421
F 0.250 0.229 0.590
F 0.896 0.538 0.327
F 0.865 0.541 0.673
F 0.287 0.419 0.869
F 0.140 0.152 0.935
F 0.522 0.739 0.128
F 0.480 0.973 0.036
F 0.850 0.541 0.116
F 0.974 0.282 0.764
F 0.494 0.360 0.421
F 0.764 0.805 0.592
F 0.364 0.958 0.674
F 0.139 0.005 0.505
F 0.641 0.717 0.926
F 0.790 0.982 0.862
F 0.926 0.343 0.036
F 0.853 0.299 0.226
F 0.469 0.930 0.227
F 0.472 0.665 0.760
F 0.605 0.102 0.510
F 0.265 0.736 0.591
F 0.637 0.582 0.505
F 0.868 0.041 0.667
F 0.288 0.922 0.869
F 0.144 0.655 0.932
F 0.504 0.243 0.123
F 0.484 0.478 0.031
F 0.850 0.045 0.114
F 0.979 0.788 0.760
F 0.402 0.141 0.329
V has 6 F at 1.70–1.98 Å; Co has 5 or 6 F at 1.72–2.04 Å.
By those neighbours, no two V share an anion; the Co polyhedra share corners with one another and form sheets. All the bonds between cations and anions together form sheets.

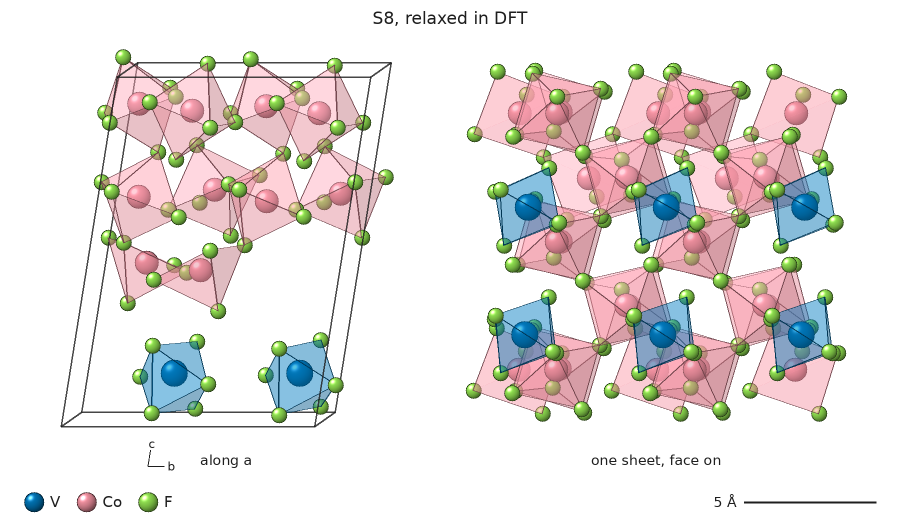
S8, relaxed in DFT, seen along a (left) and as one sheet, face on (right), with its conventional cell outlined. Polyhedra are drawn round V and Co.

S80, an ordered state, has 52 atoms in the cell that was calculated.
Relaxed:
P1; a 5.233, b 9.704, c 13.657, α 70.1, β 87.0, γ 89.9
V 0.078 0.694 0.102
V 0.102 0.315 0.882
Co 0.612 0.809 0.883
Co 0.332 0.692 0.354
Co 0.866 0.809 0.641
Co 0.826 0.934 0.362
Co 0.362 0.562 0.633
Co 0.328 0.184 0.362
Co 0.860 0.307 0.636
Co 0.079 0.183 0.126
Co 0.835 0.436 0.357
Co 0.363 0.057 0.642
F 0.507 0.517 0.387
F 0.151 0.864 0.320
F 0.819 0.063 0.228
F 0.685 0.484 0.598
F 0.185 0.421 0.597
F 0.877 0.808 0.780
F 0.872 0.676 0.009
F 0.290 0.813 0.008
F 0.351 0.693 0.494
F 0.288 0.701 0.209
F 0.649 0.795 0.316
F 0.239 0.042 0.099
F 0.006 0.577 0.394
F 0.036 0.633 0.671
F 0.541 0.690 0.678
F 0.732 0.956 0.913
F 0.384 0.925 0.775
F 0.237 0.161 0.865
F 0.847 0.805 0.495
F 0.904 0.833 0.123
F 0.505 0.010 0.403
F 0.161 0.363 0.325
F 0.855 0.569 0.210
F 0.685 0.980 0.599
F 0.182 0.915 0.600
F 0.882 0.318 0.777
F 0.880 0.208 0.980
F 0.304 0.318 0.981
F 0.350 0.187 0.506
F 0.328 0.197 0.221
F 0.654 0.301 0.321
F 0.254 0.541 0.107
F 0.008 0.081 0.401
F 0.040 0.135 0.680
F 0.545 0.201 0.681
F 0.963 0.479 0.877
F 0.348 0.422 0.779
F 0.463 0.642 0.901
F 0.841 0.304 0.499
F 0.912 0.341 0.116
V has 6 F at 1.72–1.90 Å; Co has 4 or 6 F at 1.73–2.01 Å.
By those neighbours, no two V share an anion; the Co polyhedra share corners with one another and form sheets. All the bonds between cations and anions together form sheets.
Volume 12.52 Å³/atom. Energy +18.6 meV/atom above DFT's lowest, where the learned potential had +16.0 above its own lowest of these.
On the final k-mesh, 5×3×2, the largest force is 0.040 eV/Å.
The gap is 0.44 eV, and the smallest direct one 0.59 eV.
The valence top lies at k = (0.400, 0.000, 0.000) in the calculated cell's axes in the up spin, and is 50% F p, 43% Co d and 4% V d. Its inverse masses along x, y and z are 0.07, 0.01 and 0.09 per electron mass.
The conduction bottom lies at k = (0.000, 0.333, 0.500) in the calculated cell's axes in the down spin, and is 90% Co d and 9% F p. Its inverse masses along x, y and z are 0.42, -0.01 and -0.01 per electron mass.
The net moment's size is 40.00 μB for the 52 atoms, with F 0.00 to 0.30, V 0.02 to 0.07 and Co 3.12 to 3.27 in the atoms' spheres.
The relaxation and the bands in r²SCAN+rVV10 took 113.22 CPU core-hours.

S85, an ordered state, has 26 atoms in the cell that was calculated.
Relaxed:
P1; a 4.925, b 5.157, c 13.830, α 82.5, β 80.5, γ 89.6
V 0.890 0.722 0.851
Co 0.885 0.175 0.359
Co 0.513 0.852 0.093
Co 0.519 0.804 0.581
Co 0.383 0.677 0.355
Co 0.014 0.355 0.093
F 0.038 0.476 0.391
F 0.727 0.878 0.322
F 0.436 0.587 0.489
F 0.350 0.544 0.061
F 0.808 0.660 0.133
F 0.708 0.902 0.958
F 0.784 0.961 0.770
F 0.082 0.537 0.773
F 0.078 0.260 0.224
F 0.702 0.078 0.491
F 0.194 0.976 0.396
F 0.230 0.965 0.629
F 0.573 0.375 0.323
F 0.682 0.157 0.127
F 0.221 0.048 0.055
F 0.595 0.531 0.866
F 0.966 0.459 0.962
F 0.178 0.886 0.872
F 0.309 0.772 0.226
F 0.753 0.606 0.634
V has 6 F at 1.70–1.99 Å; Co has 4 or 6 F at 1.72–1.96 Å.
By those neighbours, no two V share an anion; the Co polyhedra share corners with one another and form sheets. All the bonds between cations and anions together form sheets.
Volume 13.21 Å³/atom. Energy +25.9 meV/atom above DFT's lowest, where the learned potential had +16.3 above its own lowest of these.
On the final k-mesh, 5×5×2, the largest force is 0.023 eV/Å.
The gap is 0.38 eV, and the smallest direct one 0.43 eV.
The valence top lies at X in the down spin, and is 82% Co d and 17% F p. Its inverse masses along x, y and z are 0.03, 0.14 and 0.00 per electron mass.
The conduction bottom lies at Γ in the down spin, and is 92% Co d and 7% F p. Its inverse masses along x, y and z are 0.53, 0.71 and 0.00 per electron mass.
The net moment's size is 20.00 μB for the 26 atoms, with F 0.00 to 0.30 and Co 3.15 to 3.28 in the atoms' spheres.
The relaxation and the bands in r²SCAN+rVV10 took 192.55 CPU core-hours.

S9, an ordered state, has 26 atoms in the cell that was calculated.
Its relaxation, from the learned potential's structure, with the volume in Å³/atom, the pressure in GPa, the largest force in eV/Å and the energy in meV/atom above the last step's:
11.802 +1.53 0.413 +2.91
11.567 +2.39 0.438 +2.64
11.543 -0.21 0.288 +0.89
11.634 -0.58 0.174 +0.54
11.650 +0.07 0.082 +0.20
11.589 +0.17 0.088 +0.05
11.601 -0.13 0.040 -0.01
11.622 -0.11 0.020 0.00
Relaxed:
P1; a 4.839, b 5.292, c 11.968, α 80.4, β 89.8, γ 89.5
V 0.568 0.741 0.591
Co 0.534 0.113 0.994
Co 0.535 0.923 0.290
Co 0.040 0.617 0.009
Co 0.044 0.411 0.312
Co 0.053 0.397 0.784
F 0.395 0.830 0.455
F 0.220 0.118 0.256
F 0.839 0.720 0.337
F 0.250 0.541 0.649
F 0.901 0.501 0.150
F 0.866 0.326 0.943
F 0.386 0.221 0.848
F 0.209 0.919 0.039
F 0.853 0.914 0.545
F 0.397 0.981 0.646
F 0.728 0.630 0.730
F 0.348 0.633 0.250
F 0.710 0.214 0.337
F 0.895 0.134 0.747
F 0.371 0.408 0.042
F 0.166 0.678 0.856
F 0.715 0.819 0.957
F 0.689 0.020 0.140
F 0.180 0.335 0.446
F 0.678 0.457 0.551
V has 6 F at 1.70–1.94 Å; Co has 5 or 6 F at 1.72–2.07 Å (uncounted ones from 2.09).
By those neighbours, no two V share an anion; the Co polyhedra share corners with one another and form sheets. All the bonds between cations and anions together form a three-dimensional network.

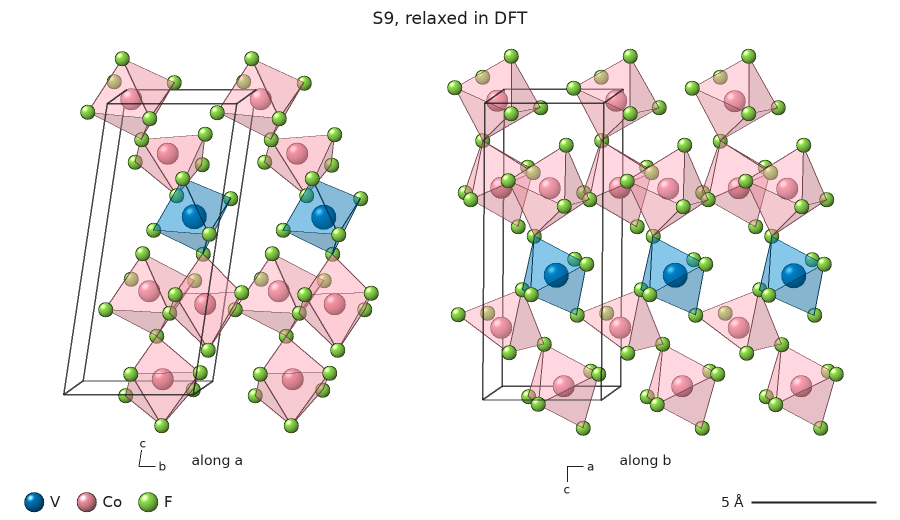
S9, relaxed in DFT, seen along a (left) and along b (right), with its conventional cell outlined. Polyhedra are drawn round V and Co.

Volume 11.62 Å³/atom. Energy 0.0 meV/atom above DFT's lowest, where the learned potential had +6.5 above its own lowest of these.
On the final k-mesh, 5×5×2, the largest force is 0.024 eV/Å.
The gap is 0.63 eV, and the smallest direct one 0.74 eV.
The valence top lies at Γ in the up spin, and is 52% F p and 48% Co d. Its inverse masses along x, y and z are 0.72, 1.03 and 0.00 per electron mass.
The conduction bottom lies at Γ in the down spin, and is 87% Co d and 12% F p. Its inverse masses along x, y and z are 0.17, 0.16 and 0.01 per electron mass.
The net moment's size is 20.00 μB for the 26 atoms, with F 0.00 to 0.38 and Co 3.19 to 3.27 in the atoms' spheres.
The relaxation and the bands in r²SCAN+rVV10 took 2667 s on 60 CPU cores (Intel(R) Xeon(R) Processor).
The bands nearest the valence top, in eV from it, for the up spin:
Γ: -1.64 -1.43 -1.35 -1.06 -0.84 -0.57 -0.38 0.00 1.30 1.58 1.81 4.02 4.89 6.67 8.15 9.07
X: -1.56 -1.41 -1.35 -1.20 -1.04 -0.87 -0.74 -0.65 1.29 1.57 1.80 3.94 4.92 8.75 9.03 9.83
Y: -1.63 -1.43 -1.34 -1.09 -0.85 -0.56 -0.38 0.00 1.30 1.58 1.81 4.02 4.89 6.81 7.68 9.86
Z: -1.55 -1.37 -1.34 -1.23 -1.09 -0.96 -0.79 -0.64 1.30 1.56 1.87 4.04 4.83 8.46 8.76 9.48
R: -1.64 -1.50 -1.26 -1.04 -0.97 -0.84 -0.49 -0.26 1.29 1.56 1.86 3.96 4.85 9.78 10.10 10.28
T: -1.61 -1.36 -1.33 -1.23 -1.07 -0.93 -0.81 -0.65 1.30 1.56 1.87 4.04 4.83 8.51 8.76 9.37
U: -1.63 -1.50 -1.23 -1.02 -0.97 -0.85 -0.51 -0.25 1.30 1.56 1.86 3.96 4.85 9.74 10.10 10.39
V: -1.57 -1.36 -1.33 -1.20 -1.06 -0.87 -0.77 -0.66 1.29 1.57 1.80 3.94 4.92 8.84 9.10 9.52
0.2 of the way from Γ to X: -1.63 -1.44 -1.36 -1.08 -0.84 -0.58 -0.41 -0.05 1.30 1.58 1.81 4.01 4.90 6.78 8.24 9.15
0.4 of the way from Γ to X: -1.62 -1.46 -1.39 -1.12 -0.83 -0.65 -0.50 -0.18 1.30 1.58 1.81 3.99 4.90 7.09 8.48 9.36
0.6 of the way from Γ to X: -1.60 -1.46 -1.42 -1.17 -0.85 -0.77 -0.60 -0.38 1.30 1.58 1.80 3.97 4.91 7.58 8.86 9.70
0.8 of the way from Γ to X: -1.59 -1.44 -1.35 -1.22 -0.99 -0.80 -0.70 -0.58 1.29 1.58 1.80 3.95 4.92 8.18 9.33 9.68
0.2 of the way from Y to Γ: -1.63 -1.43 -1.34 -1.08 -0.84 -0.56 -0.38 0.00 1.30 1.58 1.81 4.02 4.89 6.80 7.72 9.76
0.4 of the way from Y to Γ: -1.63 -1.43 -1.34 -1.08 -0.84 -0.56 -0.38 0.00 1.30 1.58 1.81 4.02 4.89 6.76 7.83 9.55
0.6 of the way from Y to Γ: -1.63 -1.43 -1.35 -1.07 -0.84 -0.56 -0.38 0.00 1.30 1.58 1.81 4.02 4.89 6.71 7.96 9.33
0.8 of the way from Y to Γ: -1.64 -1.43 -1.35 -1.06 -0.84 -0.57 -0.38 0.00 1.30 1.58 1.81 4.02 4.89 6.68 8.09 9.15
0.2 of the way from Γ to Z: -1.64 -1.43 -1.36 -1.06 -0.85 -0.59 -0.42 -0.06 1.30 1.57 1.82 4.02 4.89 6.77 8.21 9.15
0.4 of the way from Γ to Z: -1.63 -1.43 -1.37 -1.06 -0.87 -0.68 -0.51 -0.21 1.30 1.57 1.83 4.03 4.87 7.04 8.40 9.36
0.6 of the way from Γ to Z: -1.60 -1.44 -1.36 -1.07 -0.92 -0.80 -0.62 -0.42 1.30 1.57 1.85 4.03 4.85 7.46 8.69 9.66
0.8 of the way from Γ to Z: -1.54 -1.43 -1.34 -1.18 -1.01 -0.86 -0.77 -0.59 1.30 1.56 1.86 4.03 4.83 7.98 9.00 9.43
0.2 of the way from R to Γ: -1.64 -1.51 -1.28 -1.10 -0.99 -0.82 -0.52 -0.31 1.30 1.56 1.86 3.96 4.85 9.18 9.93 10.20
0.4 of the way from R to Γ: -1.65 -1.57 -1.33 -1.20 -0.94 -0.76 -0.61 -0.38 1.30 1.57 1.84 3.98 4.87 8.24 9.27 10.24
0.6 of the way from R to Γ: -1.64 -1.50 -1.42 -1.16 -0.84 -0.76 -0.45 -0.37 1.30 1.57 1.83 4.00 4.88 7.43 8.66 9.68
0.8 of the way from R to Γ: -1.64 -1.44 -1.39 -1.09 -0.85 -0.62 -0.40 -0.12 1.30 1.57 1.82 4.01 4.89 6.87 8.28 9.24
0.2 of the way from Γ to T: -1.64 -1.43 -1.36 -1.06 -0.85 -0.59 -0.42 -0.06 1.30 1.57 1.82 4.02 4.89 6.77 8.20 9.17
0.4 of the way from Γ to T: -1.63 -1.44 -1.36 -1.05 -0.87 -0.68 -0.51 -0.21 1.30 1.57 1.83 4.03 4.87 7.05 8.34 9.42
0.6 of the way from Γ to T: -1.61 -1.45 -1.36 -1.06 -0.93 -0.81 -0.62 -0.43 1.30 1.57 1.85 4.03 4.85 7.48 8.59 9.76
0.8 of the way from Γ to T: -1.58 -1.43 -1.33 -1.17 -0.99 -0.87 -0.78 -0.59 1.30 1.56 1.86 4.03 4.83 8.02 8.90 9.44
0.2 of the way from U to Γ: -1.63 -1.52 -1.25 -1.09 -0.97 -0.83 -0.54 -0.31 1.30 1.56 1.86 3.96 4.85 9.17 9.93 10.20
0.4 of the way from U to Γ: -1.64 -1.57 -1.29 -1.20 -0.94 -0.77 -0.61 -0.38 1.30 1.57 1.84 3.98 4.87 8.24 9.30 10.21
0.6 of the way from U to Γ: -1.64 -1.50 -1.41 -1.16 -0.85 -0.75 -0.45 -0.37 1.30 1.57 1.83 4.00 4.88 7.42 8.69 9.63
0.8 of the way from U to Γ: -1.64 -1.43 -1.39 -1.09 -0.85 -0.62 -0.40 -0.12 1.30 1.57 1.82 4.01 4.89 6.87 8.29 9.22
0.2 of the way from Γ to V: -1.63 -1.44 -1.36 -1.09 -0.84 -0.58 -0.41 -0.05 1.30 1.58 1.81 4.01 4.90 6.79 8.18 9.22
0.4 of the way from Γ to V: -1.62 -1.46 -1.38 -1.14 -0.83 -0.65 -0.50 -0.18 1.30 1.58 1.81 3.99 4.90 7.13 8.31 9.60
0.6 of the way from Γ to V: -1.59 -1.46 -1.40 -1.19 -0.85 -0.77 -0.60 -0.38 1.30 1.58 1.80 3.97 4.91 7.64 8.60 10.07
0.8 of the way from Γ to V: -1.55 -1.41 -1.34 -1.23 -0.99 -0.82 -0.71 -0.58 1.29 1.58 1.80 3.95 4.92 8.27 9.04 9.74
The bands nearest the valence top, in eV from it, for the down spin:
Γ: -1.93 -1.77 -1.74 -0.81 -0.60 -0.52 -0.38 -0.26 0.63 0.79 0.80 0.89 1.03 1.05 1.18 1.24
X: -1.97 -1.90 -1.67 -0.60 -0.50 -0.46 -0.28 -0.09 0.76 0.82 0.85 0.88 0.97 1.04 1.10 1.28
Y: -1.94 -1.77 -1.74 -0.81 -0.59 -0.52 -0.38 -0.26 0.64 0.78 0.80 0.88 1.03 1.05 1.17 1.25
Z: -1.99 -1.84 -1.73 -0.61 -0.41 -0.36 -0.26 0.00 0.76 0.80 0.81 0.91 0.97 1.11 1.14 1.24
R: -2.09 -2.02 -1.79 -0.72 -0.48 -0.41 -0.32 -0.10 0.67 0.73 0.88 0.92 1.00 1.04 1.14 1.31
T: -1.97 -1.84 -1.73 -0.63 -0.40 -0.36 -0.25 0.00 0.76 0.80 0.81 0.91 0.96 1.13 1.14 1.25
U: -2.07 -2.02 -1.79 -0.72 -0.50 -0.41 -0.31 -0.10 0.67 0.72 0.89 0.93 1.00 1.04 1.14 1.30
V: -1.97 -1.91 -1.67 -0.60 -0.50 -0.47 -0.28 -0.10 0.76 0.82 0.85 0.89 0.97 1.04 1.10 1.29
0.2 of the way from Γ to X: -1.94 -1.80 -1.74 -0.79 -0.59 -0.50 -0.37 -0.25 0.64 0.78 0.81 0.90 1.03 1.05 1.18 1.23
0.4 of the way from Γ to X: -1.94 -1.86 -1.72 -0.73 -0.57 -0.46 -0.34 -0.21 0.68 0.77 0.83 0.92 1.02 1.04 1.17 1.24
0.6 of the way from Γ to X: -1.95 -1.88 -1.70 -0.67 -0.55 -0.44 -0.32 -0.16 0.72 0.77 0.84 0.94 0.99 1.04 1.14 1.25
0.8 of the way from Γ to X: -1.97 -1.89 -1.68 -0.62 -0.52 -0.44 -0.29 -0.11 0.76 0.78 0.84 0.92 0.97 1.04 1.11 1.27
0.2 of the way from Y to Γ: -1.94 -1.77 -1.74 -0.81 -0.59 -0.52 -0.38 -0.26 0.63 0.78 0.80 0.88 1.03 1.05 1.17 1.25
0.4 of the way from Y to Γ: -1.94 -1.77 -1.74 -0.81 -0.59 -0.52 -0.38 -0.26 0.63 0.78 0.80 0.88 1.03 1.05 1.18 1.25
0.6 of the way from Y to Γ: -1.94 -1.77 -1.74 -0.81 -0.60 -0.52 -0.38 -0.26 0.63 0.78 0.80 0.88 1.03 1.05 1.18 1.24
0.8 of the way from Y to Γ: -1.93 -1.77 -1.74 -0.81 -0.60 -0.52 -0.38 -0.26 0.63 0.79 0.80 0.89 1.03 1.05 1.18 1.24
0.2 of the way from Γ to Z: -1.95 -1.77 -1.75 -0.77 -0.60 -0.50 -0.36 -0.24 0.64 0.79 0.80 0.89 1.03 1.05 1.17 1.24
0.4 of the way from Γ to Z: -1.96 -1.80 -1.74 -0.68 -0.58 -0.46 -0.32 -0.17 0.66 0.79 0.81 0.91 1.03 1.06 1.15 1.24
0.6 of the way from Γ to Z: -1.96 -1.82 -1.73 -0.63 -0.51 -0.41 -0.28 -0.09 0.70 0.79 0.82 0.92 1.01 1.09 1.14 1.24
0.8 of the way from Γ to Z: -1.98 -1.84 -1.73 -0.62 -0.44 -0.37 -0.26 -0.03 0.74 0.79 0.82 0.92 0.98 1.11 1.13 1.24
0.2 of the way from R to Γ: -2.07 -2.00 -1.75 -0.71 -0.47 -0.41 -0.31 -0.09 0.68 0.72 0.87 0.93 1.00 1.05 1.14 1.28
0.4 of the way from R to Γ: -2.05 -1.95 -1.70 -0.70 -0.48 -0.40 -0.29 -0.09 0.69 0.73 0.84 0.92 1.02 1.06 1.14 1.26
0.6 of the way from R to Γ: -1.99 -1.89 -1.70 -0.72 -0.53 -0.41 -0.30 -0.14 0.67 0.75 0.82 0.91 1.03 1.06 1.15 1.25
0.8 of the way from R to Γ: -1.94 -1.82 -1.73 -0.78 -0.58 -0.48 -0.35 -0.22 0.65 0.78 0.81 0.89 1.04 1.05 1.17 1.24
0.2 of the way from Γ to T: -1.95 -1.77 -1.75 -0.77 -0.60 -0.50 -0.35 -0.24 0.64 0.79 0.80 0.89 1.03 1.05 1.17 1.24
0.4 of the way from Γ to T: -1.96 -1.80 -1.74 -0.68 -0.58 -0.46 -0.31 -0.17 0.67 0.79 0.81 0.91 1.03 1.06 1.16 1.24
0.6 of the way from Γ to T: -1.96 -1.82 -1.73 -0.64 -0.51 -0.41 -0.28 -0.09 0.70 0.79 0.82 0.92 1.01 1.09 1.15 1.24
0.8 of the way from Γ to T: -1.97 -1.84 -1.73 -0.63 -0.44 -0.38 -0.26 -0.03 0.74 0.79 0.82 0.91 0.98 1.12 1.14 1.25
0.2 of the way from U to Γ: -2.07 -1.99 -1.75 -0.71 -0.49 -0.41 -0.30 -0.09 0.68 0.72 0.88 0.93 1.00 1.05 1.13 1.27
0.4 of the way from U to Γ: -2.04 -1.95 -1.70 -0.70 -0.49 -0.40 -0.28 -0.09 0.69 0.73 0.85 0.93 1.02 1.06 1.13 1.25
0.6 of the way from U to Γ: -1.98 -1.89 -1.70 -0.72 -0.53 -0.41 -0.30 -0.14 0.67 0.75 0.83 0.91 1.03 1.06 1.15 1.25
0.8 of the way from U to Γ: -1.94 -1.82 -1.72 -0.78 -0.58 -0.48 -0.35 -0.22 0.65 0.77 0.81 0.89 1.04 1.05 1.17 1.24
0.2 of the way from Γ to V: -1.94 -1.80 -1.74 -0.79 -0.59 -0.50 -0.37 -0.25 0.64 0.78 0.81 0.89 1.03 1.05 1.18 1.23
0.4 of the way from Γ to V: -1.96 -1.86 -1.73 -0.73 -0.57 -0.46 -0.35 -0.21 0.68 0.77 0.82 0.92 1.02 1.04 1.17 1.24
0.6 of the way from Γ to V: -1.96 -1.89 -1.70 -0.67 -0.54 -0.44 -0.31 -0.16 0.73 0.77 0.84 0.94 0.99 1.04 1.14 1.26
0.8 of the way from Γ to V: -1.97 -1.90 -1.68 -0.61 -0.52 -0.45 -0.28 -0.11 0.76 0.79 0.84 0.92 0.97 1.04 1.11 1.28
The density of states per eV and atom, smeared by 0.1 eV, against the energy in eV from the valence top. An orbital's share counts only what lies in the atoms' spheres. Energies with no states are left out. Columns: total, F p, V d, Co d, up, down.
-7.6: 0.08 0.03 0.00 0.04 0.08 0.00
-7.4: 0.31 0.12 0.00 0.14 0.31 0.00
-7.2: 0.34 0.14 0.00 0.14 0.34 0.00
-7.0: 0.23 0.10 0.00 0.08 0.23 0.00
-6.8: 0.37 0.17 0.01 0.13 0.37 0.00
-6.6: 0.47 0.22 0.02 0.14 0.41 0.06
-6.4: 0.59 0.29 0.03 0.15 0.43 0.15
-6.2: 0.69 0.34 0.03 0.18 0.44 0.24
-6.0: 0.80 0.39 0.03 0.21 0.50 0.30
-5.8: 0.82 0.38 0.03 0.25 0.57 0.26
-5.6: 0.94 0.47 0.04 0.25 0.59 0.35
-5.4: 1.08 0.58 0.05 0.23 0.52 0.56
-5.2: 1.09 0.61 0.04 0.22 0.53 0.56
-5.0: 0.99 0.57 0.03 0.19 0.52 0.48
-4.8: 0.89 0.55 0.01 0.15 0.43 0.46
-4.6: 0.84 0.53 0.01 0.13 0.36 0.48
-4.4: 0.78 0.49 0.01 0.11 0.31 0.47
-4.2: 0.77 0.48 0.00 0.12 0.33 0.44
-4.0: 0.82 0.52 0.00 0.13 0.35 0.47
-3.8: 0.87 0.56 0.00 0.14 0.45 0.42
-3.6: 0.99 0.65 0.00 0.14 0.54 0.45
-3.4: 1.07 0.74 0.00 0.14 0.57 0.50
-3.2: 1.30 0.93 0.00 0.14 0.69 0.61
-3.0: 1.38 1.02 0.00 0.14 0.75 0.63
-2.8: 1.43 1.07 0.00 0.14 0.78 0.65
-2.6: 1.48 1.12 0.00 0.15 0.79 0.70
-2.4: 1.39 1.04 0.00 0.15 0.69 0.71
-2.2: 1.41 1.03 0.00 0.19 0.73 0.68
-2.0: 1.27 0.91 0.00 0.21 0.69 0.59
-1.8: 0.69 0.45 0.00 0.16 0.45 0.24
-1.6: 0.39 0.23 0.00 0.12 0.32 0.07
-1.4: 0.26 0.14 0.00 0.10 0.26 0.00
-1.2: 0.23 0.12 0.00 0.09 0.23 0.00
-1.0: 0.22 0.11 0.00 0.09 0.22 0.00
-0.8: 0.30 0.12 0.00 0.16 0.23 0.07
-0.6: 0.42 0.12 0.00 0.27 0.17 0.25
-0.4: 0.46 0.12 0.00 0.31 0.12 0.34
-0.2: 0.27 0.07 0.00 0.19 0.06 0.21
0.0: 0.10 0.02 0.00 0.07 0.01 0.09
0.6: 0.14 0.02 0.00 0.11 0.00 0.14
0.8: 0.48 0.06 0.00 0.39 0.00 0.48
1.0: 0.51 0.07 0.02 0.39 0.00 0.51
1.2: 0.49 0.08 0.13 0.25 0.09 0.40
1.4: 0.59 0.10 0.18 0.27 0.13 0.46
1.6: 0.47 0.09 0.22 0.13 0.16 0.31
1.8: 0.40 0.08 0.21 0.09 0.15 0.25
2.0: 0.33 0.06 0.07 0.17 0.04 0.29
2.2: 0.18 0.03 0.00 0.13 0.00 0.18
2.4: 0.15 0.03 0.00 0.11 0.00 0.15
2.6: 0.19 0.04 0.00 0.14 0.00 0.19
2.8: 0.20 0.04 0.00 0.15 0.00 0.20
3.0: 0.21 0.03 0.01 0.16 0.00 0.21
3.2: 0.19 0.03 0.00 0.14 0.00 0.19
3.4: 0.18 0.03 0.00 0.13 0.00 0.18
3.6: 0.11 0.02 0.00 0.08 0.00 0.11
3.8: 0.13 0.03 0.02 0.08 0.03 0.10
4.0: 0.22 0.05 0.11 0.04 0.15 0.07
4.2: 0.17 0.04 0.09 0.03 0.02 0.15
4.4: 0.04 0.01 0.02 0.01 0.00 0.04
4.6: 0.01 0.00 0.00 0.00 0.00 0.00
4.8: 0.17 0.04 0.11 0.00 0.12 0.05
5.0: 0.20 0.05 0.13 0.00 0.07 0.13
5.2: 0.01 0.00 0.01 0.00 0.00 0.01
7.0: 0.01 0.00 0.00 0.00 0.01 0.00
7.2: 0.02 0.00 0.00 0.00 0.02 0.00
7.4: 0.02 0.00 0.00 0.00 0.02 0.00
7.6: 0.03 0.00 0.00 0.00 0.02 0.01
7.8: 0.02 0.00 0.00 0.00 0.00 0.02
8.0: 0.04 0.00 0.00 0.00 0.03 0.02
8.2: 0.05 0.01 0.00 0.00 0.03 0.02
8.4: 0.07 0.01 0.00 0.00 0.06 0.01
8.6: 0.05 0.01 0.00 0.00 0.03 0.02
8.8: 0.04 0.01 0.00 0.00 0.02 0.03
9.0: 0.08 0.01 0.00 0.00 0.03 0.05
9.2: 0.10 0.01 0.00 0.00 0.06 0.04
9.4: 0.08 0.01 0.00 0.00 0.05 0.03
9.6: 0.07 0.01 0.00 0.00 0.05 0.02
9.8: 0.11 0.02 0.00 0.00 0.06 0.05
10.0: 0.13 0.02 0.00 0.00 0.06 0.06
10.2: 0.11 0.02 0.00 0.00 0.08 0.04
10.4: 0.09 0.02 0.00 0.00 0.05 0.05
10.6: 0.12 0.02 0.00 0.00 0.05 0.07
10.8: 0.17 0.03 0.00 0.00 0.10 0.07
11.0: 0.14 0.02 0.00 0.00 0.07 0.07
11.2: 0.10 0.02 0.00 0.00 0.04 0.06
11.4: 0.14 0.02 0.00 0.00 0.07 0.08
11.6: 0.21 0.03 0.00 0.00 0.12 0.09
11.8: 0.17 0.03 0.00 0.00 0.11 0.06
12.0: 0.21 0.03 0.00 0.00 0.10 0.11
12.2: 0.22 0.04 0.00 0.00 0.11 0.11
12.4: 0.26 0.04 0.00 0.00 0.15 0.11
12.6: 0.24 0.04 0.00 0.00 0.14 0.10
12.8: 0.30 0.04 0.00 0.00 0.15 0.15
13.0: 0.27 0.04 0.00 0.00 0.14 0.14
13.2: 0.32 0.05 0.00 0.00 0.17 0.15
13.4: 0.30 0.04 0.00 0.00 0.16 0.14
13.6: 0.30 0.04 0.00 0.00 0.15 0.15
13.8: 0.33 0.05 0.00 0.00 0.16 0.17
14.0: 0.30 0.04 0.00 0.00 0.15 0.15

S95, an ordered state, has 52 atoms in the cell that was calculated.
Relaxed:
P-1; a 5.222, b 9.722, c 14.151, α 100.9, β 92.2, γ 90.4
V 2i 0.891 0.405 0.138
Co 2i 0.112 0.084 0.851
Co 2i 0.200 0.592 0.370
Co 2i 0.801 0.909 0.628
Co 2i 0.703 0.839 0.369
Co 2i 0.301 0.657 0.627
F 2i 0.391 0.440 0.408
F 2i 0.012 0.743 0.331
F 2i 0.659 0.877 0.241
F 2i 0.116 0.491 0.590
F 2i 0.854 0.997 0.762
F 2i 0.665 0.334 0.053
F 2i 0.124 0.449 0.067
F 2i 0.251 0.693 0.494
F 2i 0.139 0.486 0.249
F 2i 0.510 0.674 0.331
F 2i 0.038 0.767 0.093
F 2i 0.985 0.760 0.658
F 2i 0.482 0.824 0.665
F 2i 0.282 0.967 0.906
F 2i 0.236 0.429 0.838
F 2i 0.744 0.808 0.498
F 2i 0.387 0.944 0.404
F 2i 0.681 0.373 0.240
F 2i 0.114 0.990 0.592
F 2i 0.043 0.252 0.152
V has 6 F at 1.69–2.04 Å; Co has 4 or 6 F at 1.73–1.99 Å.
By those neighbours, no two V share an anion; the Co polyhedra share corners with one another and form sheets. All the bonds between cations and anions together form sheets.
Volume 13.56 Å³/atom. Energy +27.3 meV/atom above DFT's lowest, where the learned potential had +16.9 above its own lowest of these.
On the final k-mesh, 5×3×2, the largest force is 0.029 eV/Å.
The gap is 0.28 eV, and the smallest direct one 0.29 eV.
The valence top lies at k = (-0.400, 0.333, 0.000) in the calculated cell's axes in the down spin, and is 81% Co d and 18% F p. Its inverse masses along x, y and z are 0.01, 0.00 and 0.06 per electron mass.
The conduction bottom lies at k = (0.000, 0.000, 0.500) in the calculated cell's axes in the down spin, and is 93% Co d and 6% F p. Its inverse masses along x, y and z are 0.54, 0.38 and 0.00 per electron mass.
The net moment's size is 40.00 μB for the 52 atoms, with F 0.00 to 0.30 and Co 3.14 to 3.28 in the atoms' spheres.
The relaxation and the bands in r²SCAN+rVV10 took 176.17 CPU core-hours.
